# The electronic structure of LiPa2Cr6CuO24, state by state

The nominal charges in LiPa2Cr6CuO24 are Li +1, Pa +5, Cr +6, Cu +1 and O -2. A search with the open learned potential PET-OMat (pet-omat-s v1.0.0), an open potential that learned PBE found its low states, of which a few were chosen to stand for the rest. The states were relaxed in DFT (VASP 6.6.1, r²SCAN+rVV10, PAW, a cutoff of 600 eV, no spin-orbit coupling and no U), keeping their symmetry. They were picked by the potential's energies, as the lowest states of the close polymorphs and of some unlike ones, with samples of the orderings, so some low states are left out. The relaxations used a coarser k-mesh than the final energies and bands. A structure is given by its space group, its conventional cell in Å and degrees, and one atom of each site, with its Wyckoff position and fractional coordinates. Wave vectors and meshes refer to the primitive cell that was calculated, which isn't always the one printed. An atom's neighbours are those within 1.2 times the distance of its nearest, with each distance scaled by the two atoms' covalent radii, and any within the sum of those radii.

F1-1, one ordering of polymorph F3, has 34 atoms in the cell that was calculated.
Its relaxation, from the learned potential's structure, with the volume in Å³/atom, the pressure in GPa, the largest force in eV/Å and the energy in meV/atom above the last step's:
18.329 -4.31 0.996 +15.87
17.965 -3.94 1.018 +12.18
17.576 -2.19 0.638 +5.91
17.152 -0.11 0.241 +2.78
16.920 -0.31 0.256 +1.23
16.720 -0.53 0.395 +0.78
16.626 -0.19 0.248 +0.36
16.572 -0.01 0.174 +0.25
16.530 -0.17 0.150 +0.14
16.540 +0.17 0.225 +0.11
16.529 -0.17 0.166 +0.07
16.517 +0.04 0.102 +0.04
16.469 -0.09 0.101 +0.06
16.507 +0.05 0.063 +0.01
16.489 -0.02 0.045 +0.01
16.505 +0.03 0.025 0.00
Relaxed:
P1; a 9.034, b 9.036, c 9.495, α 61.6, β 61.6, γ 60.0
Li 0.932 0.939 0.215
Pa 0.430 0.437 0.719
Pa 0.716 0.722 0.863
Cr 0.101 0.850 0.533
Cr 0.844 0.540 0.533
Cr 0.533 0.108 0.532
Cr 0.306 0.617 0.050
Cr 0.610 0.050 0.050
Cr 0.043 0.313 0.050
Cu 0.219 0.225 0.354
O 0.551 0.914 0.699
O 0.629 0.566 0.569
O 0.059 0.906 0.367
O 0.852 0.557 0.700
O 0.907 0.859 0.699
O 0.298 0.600 0.882
O 0.237 0.305 0.882
O 0.340 0.190 0.510
O 0.247 0.465 0.219
O 0.592 0.244 0.883
O 0.977 0.346 0.510
O 0.183 0.984 0.511
O 0.085 0.254 0.219
O 0.458 0.091 0.220
O 0.176 0.810 0.069
O 0.803 0.968 0.069
O 0.560 0.258 0.570
O 0.962 0.183 0.068
O 0.685 0.067 0.366
O 0.894 0.530 0.012
O 0.253 0.636 0.569
O 0.899 0.692 0.367
O 0.581 0.902 0.011
O 0.523 0.588 0.012
Li has 6 O at 2.05–2.08 Å; Pa has 6 O at 2.15–2.17 Å; Cr has 4 O at 1.58–1.71 Å; Cu has 6 O at 2.00–2.06 Å.
By those neighbours, no two Li share an anion; no two Pa share an anion; no two Cr share an anion; no two Cu share an anion. All the bonds between cations and anions together form a three-dimensional network.

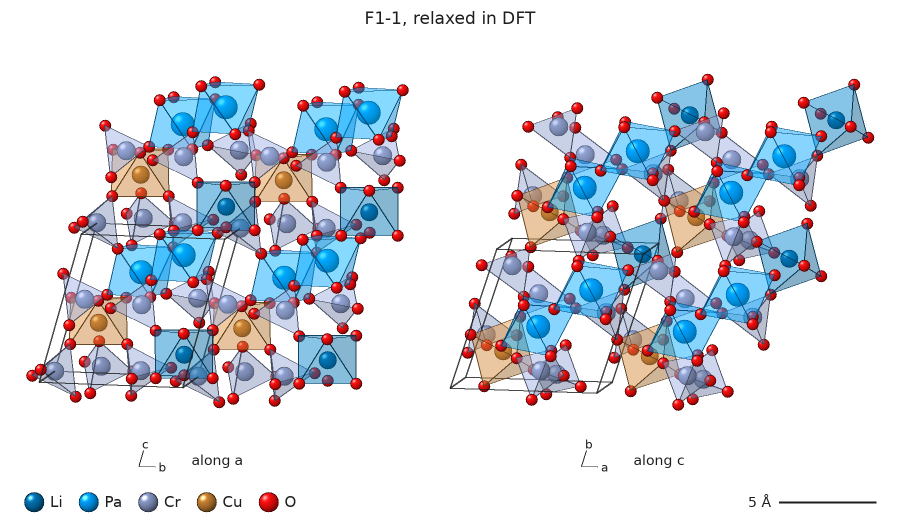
F1-1, relaxed in DFT, seen along a (left) and along c (right), with its conventional cell outlined. Polyhedra are drawn round Li, Pa, Cr and Cu.

Volume 16.50 Å³/atom. Energy +27.3 meV/atom above DFT's lowest, where the learned potential had 0.0 above its own lowest of these.
On the final k-mesh, 3×4×3, the largest force is 0.026 eV/Å.
The gap is 1.03 eV, and direct.
The valence top lies at k = (0.000, 0.000, 0.333) in the calculated cell's axes, and is 66% Cu d, 16% O p and 14% Cr d. Its inverse masses along x, y and z are 0.04, 0.04 and 0.08 per electron mass.
The conduction bottom lies at k = (0.000, 0.000, 0.333) in the calculated cell's axes, and is 62% Cr d, 18% O p and 15% Pa f. Its inverse masses along x, y and z are 0.15, 0.15 and 0.08 per electron mass.
The relaxation and the bands in r²SCAN+rVV10 took 17537 s on 16 CPU cores (AMD EPYC).
In our DFT code, on that code's own k-mesh, r²SCAN without rVV10 gives a gap of 1.01 eV and the hybrid with 16.2% exact exchange 2.00 eV. That share is 1/ε∞, with ε∞ = 6.17 from r²SCAN's linear response for S134, since this one's own ε∞ wasn't calculated. Adding the shift gives 2.02 eV.
The density of states per eV and atom, smeared by 0.1 eV, against the energy in eV from the valence top. An orbital's share counts only what lies in the atoms' spheres. Energies with no states are left out. Columns: total, O p, Cr d, Cu d, Pa d, Pa f.
-6.8: 0.11 0.05 0.03 0.00 0.00 0.00
-6.6: 0.19 0.10 0.05 0.00 0.00 0.00
-6.4: 0.62 0.35 0.14 0.00 0.07 0.00
-6.2: 0.56 0.31 0.12 0.00 0.06 0.00
-6.0: 0.67 0.34 0.19 0.01 0.01 0.00
-5.8: 1.15 0.57 0.32 0.03 0.01 0.00
-5.6: 1.00 0.50 0.26 0.02 0.01 0.00
-5.4: 1.03 0.50 0.25 0.01 0.02 0.01
-5.2: 1.49 0.73 0.39 0.01 0.01 0.03
-5.0: 1.49 0.72 0.40 0.01 0.01 0.03
-4.8: 0.96 0.48 0.22 0.00 0.01 0.01
-4.6: 0.66 0.38 0.08 0.01 0.01 0.02
-4.4: 0.53 0.31 0.04 0.01 0.01 0.02
-4.2: 0.67 0.40 0.04 0.01 0.01 0.02
-4.0: 0.93 0.56 0.05 0.01 0.02 0.03
-3.8: 0.78 0.48 0.03 0.01 0.01 0.02
-3.6: 0.85 0.53 0.03 0.01 0.01 0.02
-3.4: 0.89 0.57 0.03 0.01 0.01 0.02
-3.2: 0.96 0.63 0.02 0.01 0.01 0.03
-3.0: 0.50 0.33 0.01 0.01 0.01 0.01
-2.8: 0.75 0.50 0.02 0.03 0.01 0.01
-2.6: 0.91 0.63 0.02 0.02 0.01 0.02
-2.4: 1.19 0.85 0.02 0.02 0.01 0.03
-2.2: 1.32 0.97 0.02 0.02 0.00 0.02
-2.0: 0.88 0.66 0.01 0.01 0.00 0.01
-1.8: 0.06 0.04 0.00 0.00 0.00 0.00
-1.2: 0.03 0.00 0.00 0.03 0.00 0.00
-1.0: 0.62 0.07 0.02 0.48 0.00 0.00
-0.8: 0.22 0.03 0.01 0.17 0.00 0.00
-0.2: 0.09 0.01 0.01 0.06 0.00 0.00
0.0: 0.46 0.07 0.06 0.29 0.00 0.00
0.2: 0.04 0.01 0.01 0.03 0.00 0.00
0.8: 0.01 0.00 0.00 0.00 0.00 0.00
1.0: 0.39 0.07 0.21 0.00 0.01 0.05
1.2: 1.06 0.20 0.56 0.02 0.02 0.13
1.4: 0.84 0.18 0.45 0.02 0.01 0.08
1.6: 1.10 0.26 0.58 0.01 0.01 0.12
1.8: 0.61 0.04 0.10 0.00 0.00 0.43
2.0: 0.52 0.05 0.11 0.00 0.00 0.31
2.2: 0.90 0.12 0.28 0.00 0.01 0.39
2.4: 0.63 0.09 0.18 0.00 0.01 0.29
2.6: 0.83 0.12 0.22 0.00 0.01 0.40
2.8: 0.86 0.14 0.27 0.00 0.01 0.33
3.0: 0.73 0.15 0.29 0.00 0.01 0.18
3.2: 0.68 0.15 0.29 0.00 0.01 0.13
3.4: 0.50 0.12 0.22 0.00 0.01 0.05
3.6: 0.75 0.20 0.33 0.01 0.01 0.07

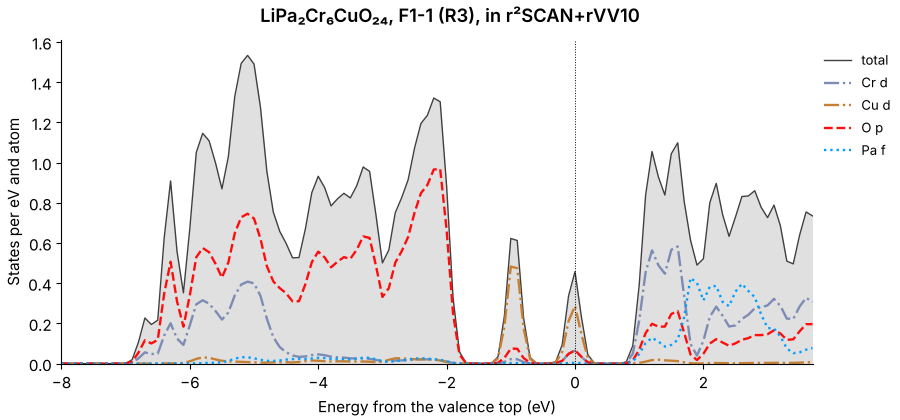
Density of states of F1-1, smeared by 0.1 eV. The gap on the k-mesh is 1.03 eV. The valence top has most weight on Cu d, and the conduction bottom on Cr d. No bands along a path were calculated for this cell of 34 atoms.

F1-SQS, a special quasirandom structure of polymorph F3, has 34 atoms in the cell that was calculated.
Its relaxation, from the learned potential's structure, with the volume in Å³/atom, the pressure in GPa, the largest force in eV/Å and the energy in meV/atom above the last step's:
18.560 -4.17 0.987 +16.06
18.190 -3.72 0.990 +12.68
17.810 -1.85 0.625 +6.72
17.478 +0.36 0.246 +5.22
17.393 -0.29 0.470 +3.81
17.293 -0.55 0.404 +3.30
17.162 -0.81 0.459 +2.59
16.963 -0.97 0.543 +2.16
16.876 +0.90 0.501 +2.30
16.798 -1.10 0.519 +1.58
16.710 +0.97 0.525 +2.12
16.669 +0.07 0.663 +1.12
16.553 +0.73 0.497 +1.55
16.524 -0.61 0.521 +0.81
16.537 +0.28 0.502 +0.87
16.568 +0.04 0.174 +0.33
16.508 -0.08 0.275 +0.38
16.503 -0.17 0.144 +0.15
16.463 +0.09 0.136 +0.16
16.532 -0.03 0.098 +0.09
16.491 0.00 0.103 +0.07
16.483 -0.11 0.078 +0.05
16.458 -0.04 0.083 +0.04
16.462 -0.07 0.052 0.00
16.462 -0.05 0.049 +0.01
16.135 +0.01 0.089 +0.44
16.451 +0.01 0.022 0.00
Relaxed:
P1; a 8.932, b 8.937, c 9.535, α 90.0, β 117.4, γ 119.8
Li 0.413 0.695 0.131
Pa 0.844 0.417 0.285
Pa 0.423 0.202 0.648
Cr 0.628 0.535 0.458
Cr 0.898 0.076 0.465
Cr 0.361 0.804 0.468
Cr 0.329 0.008 0.956
Cr 0.927 0.305 0.953
Cr 0.634 0.609 0.956
Cu 0.830 0.910 0.762
O 0.347 0.737 0.306
O 0.968 0.283 0.438
O 0.790 0.729 0.596
O 0.699 0.926 0.298
O 0.516 0.555 0.281
O 0.537 0.180 0.131
O 0.768 0.581 0.139
O 0.416 0.017 0.495
O 0.393 0.031 0.810
O 0.931 0.356 0.128
O 0.095 0.055 0.516
O 0.454 0.390 0.504
O 0.458 0.399 0.815
O 0.748 0.327 0.798
O 0.138 0.023 0.895
O 0.866 0.101 0.914
O 0.131 0.666 0.449
O 0.787 0.738 0.901
O 0.525 0.790 0.627
O 0.525 0.694 0.978
O 0.757 0.446 0.456
O 0.854 0.067 0.611
O 0.143 0.440 0.979
O 0.277 0.820 0.991
Li has 6 O at 2.08–2.11 Å; Pa has 6 O at 2.15–2.18 Å; Cr has 4 O at 1.58–1.71 Å; Cu has 6 O at 2.02–2.05 Å.
By those neighbours, no two Li share an anion; no two Pa share an anion; no two Cr share an anion; no two Cu share an anion. All the bonds between cations and anions together form a three-dimensional network.

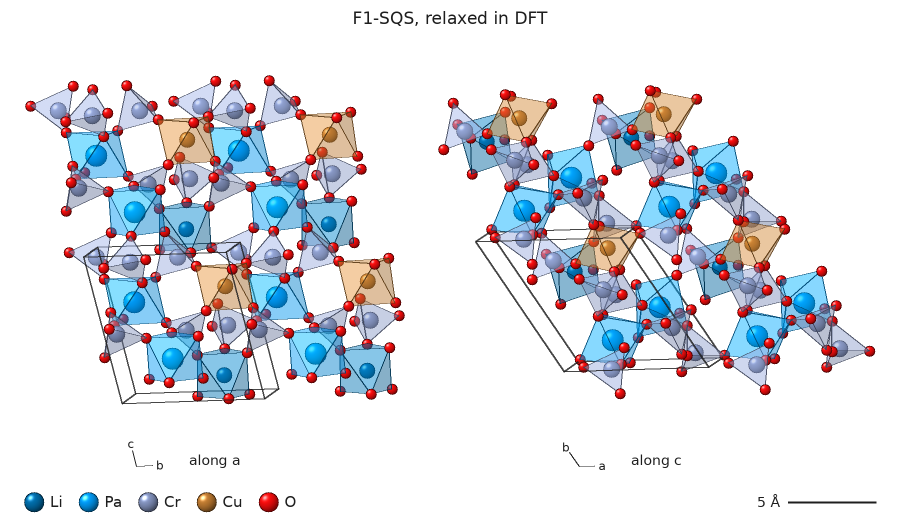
F1-SQS, relaxed in DFT, seen along a (left) and along c (right), with its conventional cell outlined. Polyhedra are drawn round Li, Pa, Cr and Cu.

Volume 16.45 Å³/atom. Energy +31.4 meV/atom above DFT's lowest, where the learned potential had +1.1 above its own lowest of these.
On the final k-mesh, 4×3×3, the largest force is 0.021 eV/Å.
The gap is 0.96 eV, and direct to within 0.005 eV.
The valence top lies at k = (0.000, 0.000, 0.000) in the calculated cell's axes, and is 65% Cu d, 16% O p and 14% Cr d. Its inverse masses along x, y and z are 0.07, 0.01 and -0.04 per electron mass.
The conduction bottom lies at k = (0.000, 0.333, 0.000) in the calculated cell's axes, and is 61% Cr d, 17% O p and 16% Pa f. Its inverse masses along x, y and z are 0.11, 0.07 and 0.31 per electron mass.
The relaxation and the bands in r²SCAN+rVV10 took 11050 s on 16 CPU cores (AMD EPYC), not counting earlier runs of it.
In our DFT code, on that code's own k-mesh, r²SCAN without rVV10 gives a gap of 0.95 eV and the hybrid with 16.2% exact exchange 1.97 eV. That share is 1/ε∞, with ε∞ = 6.17 from r²SCAN's linear response for S134, since this one's own ε∞ wasn't calculated. Adding the shift gives 1.98 eV.
The density of states per eV and atom, smeared by 0.1 eV, against the energy in eV from the valence top. An orbital's share counts only what lies in the atoms' spheres. Energies with no states are left out. Columns: total, O p, Cr d, Cu d, Pa d, Pa f.
-6.8: 0.04 0.02 0.01 0.00 0.00 0.00
-6.6: 0.27 0.14 0.07 0.00 0.01 0.00
-6.4: 0.64 0.35 0.14 0.00 0.07 0.00
-6.2: 0.56 0.31 0.12 0.00 0.06 0.00
-6.0: 0.56 0.28 0.16 0.01 0.01 0.00
-5.8: 1.18 0.59 0.33 0.03 0.01 0.00
-5.6: 1.08 0.54 0.28 0.03 0.01 0.01
-5.4: 1.16 0.57 0.29 0.01 0.02 0.01
-5.2: 1.48 0.72 0.39 0.01 0.01 0.03
-5.0: 1.43 0.69 0.38 0.01 0.01 0.03
-4.8: 0.90 0.46 0.20 0.01 0.01 0.02
-4.6: 0.70 0.40 0.09 0.01 0.01 0.02
-4.4: 0.57 0.33 0.05 0.01 0.01 0.02
-4.2: 0.56 0.33 0.03 0.01 0.01 0.01
-4.0: 0.86 0.52 0.04 0.02 0.02 0.02
-3.8: 0.86 0.52 0.04 0.01 0.01 0.03
-3.6: 0.90 0.56 0.03 0.01 0.01 0.03
-3.4: 0.85 0.55 0.03 0.01 0.01 0.02
-3.2: 0.81 0.53 0.02 0.01 0.01 0.02
-3.0: 0.80 0.53 0.02 0.01 0.01 0.02
-2.8: 0.78 0.52 0.02 0.02 0.01 0.02
-2.6: 0.81 0.56 0.02 0.02 0.01 0.02
-2.4: 1.06 0.75 0.02 0.03 0.01 0.02
-2.2: 1.28 0.94 0.02 0.02 0.00 0.02
-2.0: 0.82 0.61 0.01 0.01 0.00 0.01
-1.8: 0.22 0.17 0.00 0.00 0.00 0.00
-1.2: 0.03 0.00 0.00 0.02 0.00 0.00
-1.0: 0.61 0.08 0.02 0.47 0.00 0.00
-0.8: 0.24 0.03 0.01 0.18 0.00 0.00
-0.2: 0.12 0.02 0.02 0.07 0.00 0.00
0.0: 0.44 0.06 0.06 0.27 0.00 0.00
0.2: 0.04 0.01 0.01 0.02 0.00 0.00
0.8: 0.05 0.01 0.03 0.00 0.00 0.01
1.0: 0.56 0.09 0.31 0.01 0.01 0.08
1.2: 0.82 0.16 0.44 0.01 0.01 0.10
1.4: 1.07 0.24 0.58 0.01 0.01 0.11
1.6: 0.95 0.22 0.47 0.02 0.01 0.13
1.8: 0.60 0.05 0.10 0.00 0.00 0.41
2.0: 0.54 0.05 0.13 0.00 0.00 0.31
2.2: 0.76 0.10 0.22 0.00 0.01 0.36
2.4: 0.86 0.11 0.21 0.00 0.01 0.46
2.6: 0.77 0.12 0.24 0.00 0.01 0.32
2.8: 0.71 0.12 0.24 0.00 0.01 0.25
3.0: 0.68 0.13 0.26 0.00 0.01 0.19
3.2: 0.66 0.15 0.29 0.00 0.01 0.10
3.4: 0.62 0.15 0.28 0.00 0.01 0.06
3.6: 0.79 0.20 0.34 0.01 0.01 0.08

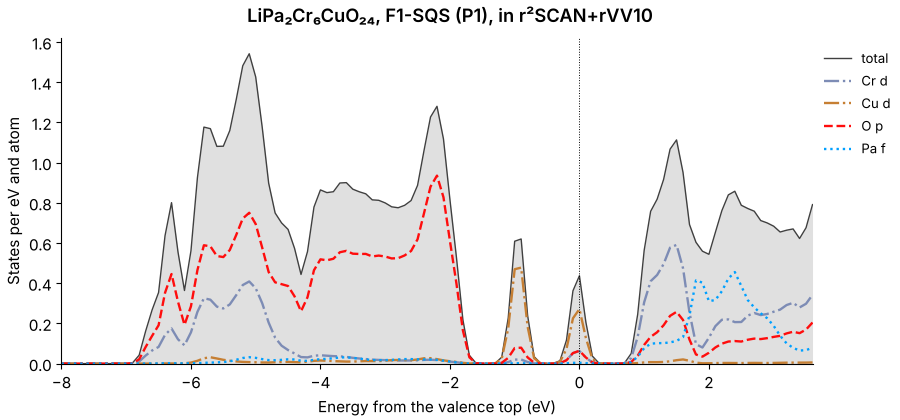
Density of states of F1-SQS, smeared by 0.1 eV. The gap on the k-mesh is 0.96 eV. The valence top has most weight on Cu d, and the conduction bottom on Cr d. No bands along a path were calculated for this cell of 34 atoms.

F2-1, one ordering of polymorph F2, has 34 atoms in the cell that was calculated.
Relaxed:
P1; a 8.689, b 8.799, c 9.884, α 66.6, β 65.3, γ 63.1
Li 0.579 0.490 0.392
Pa 0.269 0.195 0.272
Pa 0.772 0.687 0.771
Cr 0.619 0.813 0.444
Cr 0.837 0.134 0.579
Cr 0.348 0.000 0.959
Cr 0.066 0.618 0.995
Cr 0.682 0.326 0.092
Cr 0.174 0.558 0.435
Cu 0.975 0.914 0.165
O 0.245 0.654 0.885
O 0.867 0.172 0.120
O 0.321 0.573 0.481
O 0.420 0.951 0.409
O 0.030 0.139 0.431
O 0.311 0.050 0.124
O 0.116 0.429 0.138
O 0.527 0.234 0.136
O 0.247 0.359 0.400
O 0.766 0.910 0.352
O 0.668 0.258 0.515
O 0.358 0.165 0.818
O 0.688 0.638 0.391
O 0.829 0.201 0.708
O 0.182 0.948 0.983
O 0.963 0.595 0.894
O 0.718 0.442 0.906
O 0.981 0.577 0.582
O 0.592 0.761 0.635
O 0.837 0.922 0.653
O 0.547 0.826 0.930
O 0.931 0.782 0.070
O 0.608 0.455 0.200
O 0.137 0.714 0.284
Li has 4 O at 1.90–1.95 Å; Pa has 6 O at 2.12–2.19 Å; Cr has 4 O at 1.57–1.72 Å; Cu has 5 O at 1.96–1.99 Å.
By those neighbours, no two Li share an anion; no two Pa share an anion; no two Cr share an anion; no two Cu share an anion. All the bonds between cations and anions together form a three-dimensional network.
Volume 17.40 Å³/atom. Energy +42.6 meV/atom above DFT's lowest, where the learned potential had +3.6 above its own lowest of these.
On the final k-mesh, 3×3×3, the largest force is 0.032 eV/Å.
The gap is 1.02 eV, and the smallest direct one 1.04 eV.
The valence top lies at k = (-0.333, 0.333, 0.000) in the calculated cell's axes, and is 61% Cu d, 17% O p and 17% Cr d. Its inverse masses along x, y and z are 0.09, 0.06 and 0.11 per electron mass.
The conduction bottom lies at k = (0.000, 0.333, 0.000) in the calculated cell's axes, and is 62% Cr d, 18% O p and 14% Pa f. Its inverse masses along x, y and z are 0.18, 0.06 and 0.10 per electron mass.
The relaxation and the bands in r²SCAN+rVV10 took 27270 s on 16 CPU cores (AMD EPYC).
In our DFT code, on that code's own k-mesh, r²SCAN without rVV10 gives a gap of 1.01 eV and the hybrid with 16.2% exact exchange 1.95 eV. That share is 1/ε∞, with ε∞ = 6.17 from r²SCAN's linear response for S134, since this one's own ε∞ wasn't calculated. Adding the shift gives 1.96 eV.

F2-2, an ordering of polymorph F2, has 34 atoms in the cell that was calculated.
Relaxed:
P1; a 8.797, b 8.983, c 9.706, α 65.1, β 65.1, γ 63.7
Li 0.983 0.911 0.163
Pa 0.267 0.203 0.262
Pa 0.761 0.699 0.763
Cr 0.599 0.817 0.441
Cr 0.857 0.122 0.589
Cr 0.353 0.004 0.952
Cr 0.076 0.630 0.977
Cr 0.684 0.318 0.104
Cr 0.166 0.554 0.443
Cu 0.568 0.470 0.423
O 0.244 0.680 0.858
O 0.865 0.168 0.123
O 0.316 0.535 0.508
O 0.404 0.973 0.418
O 0.023 0.151 0.417
O 0.320 0.047 0.120
O 0.140 0.424 0.100
O 0.528 0.237 0.136
O 0.223 0.375 0.388
O 0.755 0.897 0.348
O 0.684 0.292 0.573
O 0.376 0.165 0.804
O 0.638 0.663 0.374
O 0.913 0.099 0.732
O 0.188 0.962 0.969
O 0.952 0.637 0.876
O 0.717 0.455 0.918
O 0.972 0.571 0.588
O 0.586 0.739 0.636
O 0.811 0.942 0.621
O 0.542 0.829 0.927
O 0.958 0.762 0.081
O 0.616 0.424 0.231
O 0.144 0.724 0.296
Li has 5 O at 1.95–2.06 Å; Pa has 6 O at 2.13–2.19 Å; Cr has 4 O at 1.56–1.72 Å; Cu has 4 O at 1.89–1.91 Å.
By those neighbours, no two Li share an anion; no two Pa share an anion; no two Cr share an anion; no two Cu share an anion. All the bonds between cations and anions together form a three-dimensional network.
Volume 17.56 Å³/atom. Energy +45.1 meV/atom above DFT's lowest, where the learned potential had +4.4 above its own lowest of these.
On the final k-mesh, 3×3×3, the largest force is 0.014 eV/Å.
The gap is 1.43 eV, and direct to within 0.005 eV.
The valence top lies at k = (0.000, 0.333, 0.333) in the calculated cell's axes, and is 66% Cu d, 20% O p and 10% Cr d. Its inverse masses along x, y and z are 0.15, 0.00 and 0.05 per electron mass.
The conduction bottom lies at k = (0.000, 0.000, 0.333) in the calculated cell's axes, and is 63% Cr d, 19% O p, 11% Pa f and 3% Pa d. Its inverse masses along x, y and z are 0.00, 0.27 and 0.08 per electron mass.
The relaxation and the bands in r²SCAN+rVV10 took 24915 s on 16 CPU cores (AMD EPYC).
In our DFT code, on that code's own k-mesh, r²SCAN without rVV10 gives a gap of 1.42 eV and the hybrid with 16.2% exact exchange 2.47 eV. That share is 1/ε∞, with ε∞ = 6.17 from r²SCAN's linear response for S134, since this one's own ε∞ wasn't calculated. Adding the shift gives 2.48 eV.

F2-3, an ordering of polymorph F2, has 34 atoms in the cell that was calculated.
Relaxed:
P1; a 8.279, b 8.493, c 8.758, α 62.7, β 68.6, γ 73.1
Li 0.537 0.531 0.429
Pa 0.264 0.197 0.224
Pa 0.978 0.933 0.932
Cr 0.566 0.151 0.790
Cr 0.869 0.458 0.101
Cr 0.386 0.667 0.042
Cr 0.056 0.365 0.573
Cr 0.673 0.935 0.343
Cr 0.183 0.787 0.586
Cu 0.762 0.666 0.723
O 0.233 0.444 0.504
O 0.829 0.021 0.149
O 0.348 0.636 0.601
O 0.436 0.146 0.996
O 0.923 0.658 0.053
O 0.331 0.462 0.114
O 0.068 0.268 0.437
O 0.483 0.083 0.344
O 0.190 0.928 0.369
O 0.760 0.011 0.820
O 0.738 0.391 0.295
O 0.481 0.666 0.170
O 0.605 0.350 0.660
O 0.058 0.307 0.092
O 0.201 0.822 0.043
O 0.890 0.522 0.569
O 0.741 0.891 0.510
O 0.005 0.699 0.686
O 0.470 0.089 0.709
O 0.780 0.476 0.957
O 0.515 0.716 0.842
O 0.032 0.205 0.786
O 0.642 0.755 0.351
O 0.178 0.909 0.695
Li has 5 O at 2.05–2.18 Å; Pa has 6 O at 2.13–2.18 Å; Cr has 4 O at 1.57–1.72 Å; Cu has 5 O at 1.95–2.04 Å.
By those neighbours, no two Li share an anion; no two Pa share an anion; no two Cr share an anion; no two Cu share an anion. All the bonds between cations and anions together form a three-dimensional network.
Volume 14.81 Å³/atom. Energy +36.3 meV/atom above DFT's lowest, where the learned potential had +7.5 above its own lowest of these.
On the final k-mesh, 3×3×3, the largest force is 0.024 eV/Å.
The gap is 0.94 eV, and the smallest direct one 0.95 eV.
The valence top lies at k = (-0.333, 0.333, 0.333) in the calculated cell's axes, and is 60% Cu d, 18% O p and 17% Cr d. Its inverse masses along x, y and z are 0.12, 0.04 and 0.07 per electron mass.
The conduction bottom lies at k = (0.333, 0.000, 0.000) in the calculated cell's axes, and is 63% Cr d, 18% O p and 13% Pa f. Its inverse masses along x, y and z are 0.01, 0.08 and 0.05 per electron mass.
The relaxation and the bands in r²SCAN+rVV10 took 28832 s on 16 CPU cores (AMD EPYC).
In our DFT code, on that code's own k-mesh, r²SCAN without rVV10 gives a gap of 0.91 eV and the hybrid with 16.2% exact exchange 1.85 eV. That share is 1/ε∞, with ε∞ = 6.17 from r²SCAN's linear response for S134, since this one's own ε∞ wasn't calculated. Adding the shift gives 1.87 eV.

F2-5, an ordering of polymorph F2, has 34 atoms in the cell that was calculated.
Relaxed:
P1; a 8.760, b 8.812, c 9.804, α 63.6, β 89.6, γ 61.4
Li 0.481 0.990 0.580
Pa 0.918 0.155 0.820
Pa 0.727 0.540 0.213
Cr 0.837 0.031 0.535
Cr 0.100 0.389 0.506
Cr 0.043 0.372 0.011
Cr 0.570 0.090 0.007
Cr 0.362 0.723 0.904
Cr 0.518 0.627 0.535
Cu 0.226 0.544 0.719
O 0.506 0.149 0.135
O 0.143 0.854 0.906
O 0.425 0.849 0.503
O 0.044 0.855 0.593
O 0.045 0.226 0.628
O 0.095 0.522 0.886
O 0.411 0.240 0.846
O 0.385 0.575 0.841
O 0.374 0.561 0.563
O 0.785 0.105 0.671
O 0.305 0.272 0.503
O 0.168 0.255 0.182
O 0.710 0.956 0.517
O 0.071 0.539 0.569
O 0.059 0.207 0.955
O 0.620 0.853 0.070
O 0.489 0.588 0.092
O 0.591 0.611 0.378
O 0.806 0.230 0.363
O 0.959 0.515 0.325
O 0.827 0.507 0.018
O 0.763 0.093 0.981
O 0.421 0.870 0.792
O 0.702 0.468 0.693
Li has 4 O at 1.94–2.06 Å; Pa has 6 O at 2.13–2.18 Å; Cr has 4 O at 1.56–1.72 Å; Cu has 6 O at 1.98–2.10 Å.
By those neighbours, no two Li share an anion; no two Pa share an anion; no two Cr share an anion; no two Cu share an anion. All the bonds between cations and anions together form a three-dimensional network.
Volume 16.90 Å³/atom. Energy +42.5 meV/atom above DFT's lowest, where the learned potential had +8.2 above its own lowest of these.
On the final k-mesh, 3×4×3, the largest force is 0.024 eV/Å.
The gap is 1.01 eV, and direct to within 0.005 eV.
The valence top lies at k = (0.000, 0.500, 0.000) in the calculated cell's axes, and is 66% Cu d, 18% O p and 12% Cr d. Its inverse masses along x, y and z are 0.09, 0.05 and 0.04 per electron mass.
The conduction bottom lies at k = (0.000, 0.250, 0.333) in the calculated cell's axes, and is 60% Cr d, 18% Pa f and 17% O p. Its inverse masses along x, y and z are 0.13, 0.04 and 0.39 per electron mass.
The relaxation and the bands in r²SCAN+rVV10 took 8765 s on 16 CPU cores (AMD EPYC), not counting earlier runs of it.
In our DFT code, on that code's own k-mesh, r²SCAN without rVV10 gives a gap of 1.00 eV and the hybrid with 16.2% exact exchange 1.98 eV. That share is 1/ε∞, with ε∞ = 6.17 from r²SCAN's linear response for S134, since this one's own ε∞ wasn't calculated. Adding the shift gives 1.98 eV.

F3-1, one ordering of polymorph F3, has 34 atoms in the cell that was calculated.
Its relaxation, from the learned potential's structure, with the volume in Å³/atom, the pressure in GPa, the largest force in eV/Å and the energy in meV/atom above the last step's:
18.387 -4.26 1.054 +16.82
18.021 -3.96 1.064 +13.16
17.654 -2.71 0.792 +7.42
17.285 -0.44 0.344 +3.45
16.993 +0.27 0.565 +2.57
16.845 -0.87 0.474 +2.62
16.857 -0.35 0.389 +1.26
16.707 -0.67 0.502 +0.92
16.656 -0.04 0.381 +0.67
16.662 -0.02 0.212 +0.37
16.609 -0.31 0.173 +0.13
16.634 +0.19 0.146 +0.16
16.599 -0.09 0.099 +0.05
16.602 +0.02 0.133 +0.06
16.571 -0.05 0.048 +0.02
16.509 -0.07 0.061 +0.01
16.526 -0.04 0.032 0.00
Relaxed:
P1; a 9.041, b 9.041, c 9.497, α 90.0, β 61.6, γ 60.0
Li 0.538 0.729 0.220
Pa 0.535 0.230 0.724
Pa 0.106 0.945 0.868
Cr 0.024 0.354 0.055
Cr 0.309 0.560 0.538
Cr 0.328 0.617 0.055
Cr 0.051 0.128 0.538
Cr 0.591 0.051 0.055
Cr 0.619 0.817 0.538
Cu 0.112 0.442 0.359
O 0.992 0.321 0.515
O 0.439 0.699 0.074
O 0.150 0.766 0.017
O 0.091 0.138 0.018
O 0.381 0.203 0.224
O 0.434 0.809 0.705
O 0.863 0.101 0.575
O 0.486 0.408 0.574
O 0.565 0.067 0.887
O 0.210 0.362 0.887
O 0.557 0.031 0.573
O 0.504 0.423 0.888
O 0.007 0.413 0.224
O 0.834 0.683 0.516
O 0.197 0.478 0.515
O 0.078 0.110 0.705
O 0.134 0.754 0.704
O 0.778 0.080 0.017
O 0.813 0.485 0.074
O 0.653 0.858 0.074
O 0.420 0.601 0.372
O 0.258 0.975 0.372
O 0.217 0.577 0.225
O 0.632 0.762 0.372
Li has 6 O at 2.05–2.08 Å; Pa has 6 O at 2.15–2.17 Å; Cr has 4 O at 1.58–1.71 Å; Cu has 6 O at 2.00–2.06 Å.
By those neighbours, no two Li share an anion; no two Pa share an anion; no two Cr share an anion; no two Cu share an anion. All the bonds between cations and anions together form a three-dimensional network.

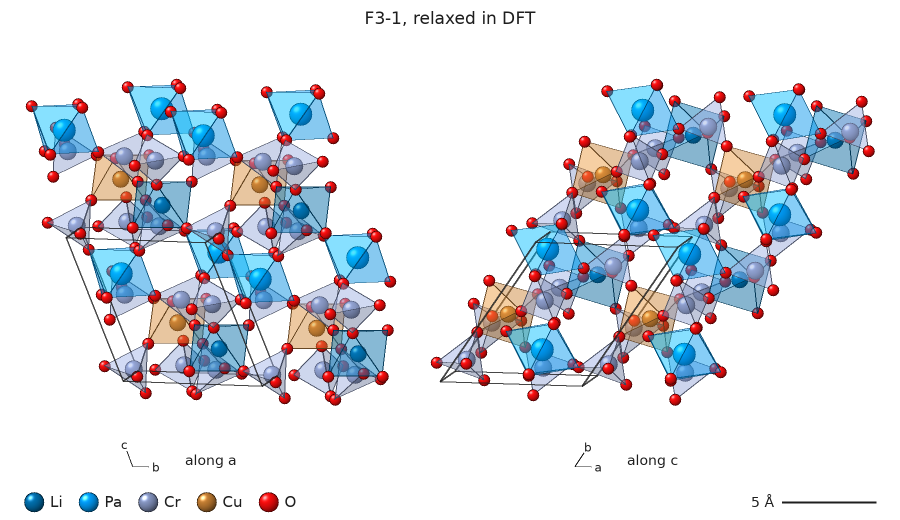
F3-1, relaxed in DFT, seen along a (left) and along c (right), with its conventional cell outlined. Polyhedra are drawn round Li, Pa, Cr and Cu.

Volume 16.53 Å³/atom. Energy +27.3 meV/atom above DFT's lowest, where the learned potential had +0.2 above its own lowest of these.
On the final k-mesh, 3×4×3, the largest force is 0.032 eV/Å.
The gap is 1.03 eV, and direct.
The valence top lies at k = (0.000, 0.000, 0.333) in the calculated cell's axes, and is 66% Cu d, 16% O p and 14% Cr d. Its inverse masses along x, y and z are 0.04, 0.04 and 0.08 per electron mass.
The conduction bottom lies at k = (0.000, 0.000, 0.333) in the calculated cell's axes, and is 62% Cr d, 18% O p and 15% Pa f. Its inverse masses along x, y and z are 0.15, 0.15 and 0.07 per electron mass.
The relaxation and the bands in r²SCAN+rVV10 took 6425 s on 16 CPU cores (AMD EPYC).
In our DFT code, on that code's own k-mesh, r²SCAN without rVV10 gives a gap of 1.01 eV and the hybrid with 16.2% exact exchange 2.00 eV. That share is 1/ε∞, with ε∞ = 6.17 from r²SCAN's linear response for S134, since this one's own ε∞ wasn't calculated. Adding the shift gives 2.02 eV.
The density of states per eV and atom, smeared by 0.1 eV, against the energy in eV from the valence top. An orbital's share counts only what lies in the atoms' spheres. Energies with no states are left out. Columns: total, O p, Cr d, Cu d, Pa d, Pa f.
-6.8: 0.11 0.05 0.03 0.00 0.00 0.00
-6.6: 0.20 0.10 0.05 0.00 0.00 0.00
-6.4: 0.62 0.34 0.14 0.00 0.07 0.00
-6.2: 0.57 0.31 0.13 0.00 0.06 0.00
-6.0: 0.67 0.34 0.19 0.01 0.01 0.00
-5.8: 1.15 0.58 0.32 0.03 0.01 0.00
-5.6: 1.00 0.50 0.26 0.02 0.01 0.00
-5.4: 1.02 0.50 0.25 0.01 0.02 0.01
-5.2: 1.49 0.73 0.39 0.01 0.01 0.03
-5.0: 1.49 0.72 0.40 0.01 0.01 0.03
-4.8: 0.96 0.49 0.23 0.00 0.01 0.01
-4.6: 0.66 0.38 0.08 0.01 0.01 0.02
-4.4: 0.53 0.31 0.04 0.01 0.01 0.02
-4.2: 0.67 0.39 0.04 0.01 0.01 0.02
-4.0: 0.93 0.56 0.05 0.01 0.02 0.03
-3.8: 0.79 0.48 0.03 0.01 0.01 0.02
-3.6: 0.85 0.53 0.03 0.01 0.01 0.02
-3.4: 0.89 0.57 0.03 0.01 0.01 0.02
-3.2: 0.96 0.63 0.02 0.01 0.01 0.03
-3.0: 0.50 0.33 0.01 0.01 0.01 0.01
-2.8: 0.75 0.50 0.02 0.03 0.01 0.01
-2.6: 0.91 0.63 0.02 0.02 0.01 0.02
-2.4: 1.19 0.85 0.02 0.02 0.01 0.03
-2.2: 1.32 0.96 0.02 0.02 0.00 0.02
-2.0: 0.89 0.67 0.01 0.01 0.00 0.01
-1.8: 0.06 0.05 0.00 0.00 0.00 0.00
-1.2: 0.03 0.00 0.00 0.03 0.00 0.00
-1.0: 0.62 0.07 0.02 0.48 0.00 0.00
-0.8: 0.23 0.03 0.01 0.18 0.00 0.00
-0.2: 0.09 0.01 0.01 0.06 0.00 0.00
0.0: 0.46 0.07 0.06 0.29 0.00 0.00
0.2: 0.04 0.01 0.01 0.03 0.00 0.00
0.8: 0.01 0.00 0.01 0.00 0.00 0.00
1.0: 0.39 0.07 0.21 0.00 0.01 0.05
1.2: 1.06 0.20 0.56 0.02 0.02 0.13
1.4: 0.84 0.18 0.45 0.02 0.01 0.08
1.6: 1.10 0.26 0.58 0.01 0.01 0.12
1.8: 0.61 0.04 0.10 0.00 0.00 0.43
2.0: 0.52 0.05 0.11 0.00 0.00 0.31
2.2: 0.90 0.12 0.28 0.00 0.01 0.39
2.4: 0.63 0.09 0.18 0.00 0.01 0.29
2.6: 0.83 0.12 0.22 0.00 0.01 0.40
2.8: 0.86 0.14 0.27 0.00 0.01 0.33
3.0: 0.73 0.15 0.29 0.00 0.01 0.18
3.2: 0.68 0.15 0.29 0.00 0.01 0.13
3.4: 0.49 0.12 0.22 0.00 0.01 0.05
3.6: 0.74 0.19 0.32 0.01 0.01 0.07

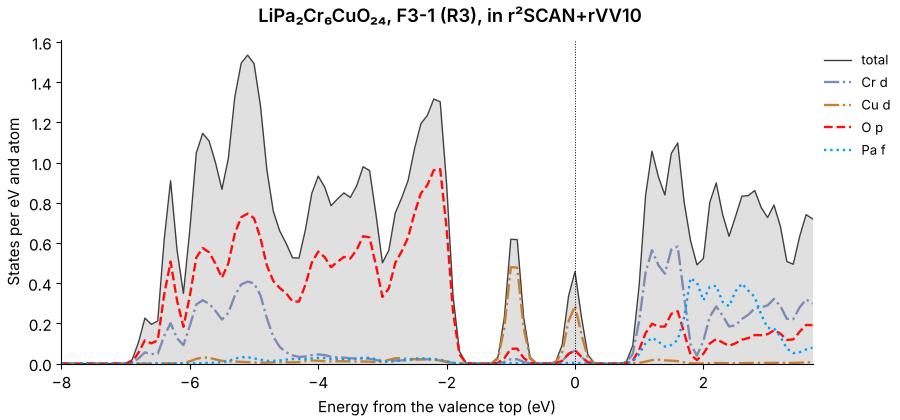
Density of states of F3-1, smeared by 0.1 eV. The gap on the k-mesh is 1.03 eV. The valence top has most weight on Cu d, and the conduction bottom on Cr d. No bands along a path were calculated for this cell of 34 atoms.

F3-11, an ordering of polymorph F3, has 34 atoms in the cell that was calculated.
Its relaxation, from the learned potential's structure, with the volume in Å³/atom, the pressure in GPa, the largest force in eV/Å and the energy in meV/atom above the last step's:
18.562 -4.19 0.987 +15.96
18.194 -3.76 0.984 +12.69
17.757 -1.57 0.551 +6.28
17.451 +0.36 0.277 +5.35
17.370 -0.23 0.457 +4.03
17.282 -0.36 0.372 +3.27
17.144 -1.16 0.478 +2.39
16.956 -0.38 0.348 +1.60
16.724 -0.74 0.392 +1.01
16.524 +0.30 0.585 +1.56
16.517 -0.18 0.596 +0.74
16.500 +1.59 0.671 +2.11
16.464 -0.84 0.857 +1.60
16.563 +0.31 0.323 +0.52
16.543 -0.10 0.392 +0.55
16.485 -0.22 0.415 +0.50
16.470 -0.25 0.289 +0.34
16.470 -0.16 0.264 +0.22
16.508 +0.13 0.179 +0.14
16.436 -0.06 0.176 +0.08
16.459 -0.01 0.138 +0.06
16.523 -0.04 0.089 +0.06
16.498 -0.02 0.071 +0.03
16.500 -0.06 0.048 +0.03
16.474 +0.20 0.076 +0.01
16.515 -0.07 0.114 +0.03
16.497 +0.10 0.035 0.00
The relaxation didn't finish. Its last structure:
P1; a 8.939, b 8.941, c 9.576, α 90.0, β 117.6, γ 119.9
Li 0.078 0.523 0.627
Pa 0.511 0.243 0.779
Pa 0.089 0.030 0.144
Cr 0.566 0.905 0.959
Cr 0.592 0.131 0.449
Cr 0.027 0.632 0.961
Cr 0.298 0.434 0.451
Cr 0.298 0.365 0.956
Cr 0.994 0.834 0.450
Cu 0.497 0.736 0.256
O 0.191 0.520 0.475
O 0.799 0.495 0.943
O 0.089 0.848 0.995
O 0.760 0.881 0.005
O 0.186 0.391 0.782
O 0.056 0.860 0.303
O 0.451 0.565 0.396
O 0.526 0.926 0.403
O 0.466 0.556 0.097
O 0.524 0.894 0.107
O 0.806 0.852 0.394
O 0.191 0.612 0.113
O 0.364 0.757 0.792
O 0.939 0.645 0.481
O 0.810 0.266 0.476
O 0.119 0.226 0.307
O 0.416 0.158 0.298
O 0.124 0.218 0.001
O 0.639 0.114 0.937
O 0.421 0.273 0.946
O 0.599 0.179 0.625
O 0.431 0.403 0.631
O 0.007 0.569 0.794
O 0.204 0.004 0.627
Li has 6 O at 2.08–2.12 Å; Pa has 6 O at 2.15–2.17 Å; Cr has 4 O at 1.58–1.71 Å; Cu has 6 O at 2.02–2.05 Å.
By those neighbours, no two Li share an anion; no two Pa share an anion; no two Cr share an anion; no two Cu share an anion. All the bonds between cations and anions together form a three-dimensional network.

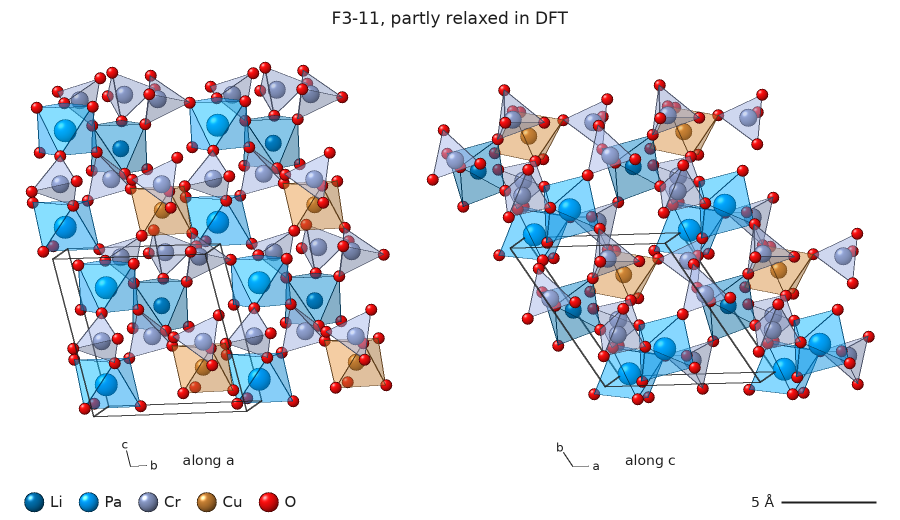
F3-11, partly relaxed in DFT, seen along a (left) and along c (right), with its conventional cell outlined. Polyhedra are drawn round Li, Pa, Cr and Cu.

Volume 16.50 Å³/atom. Energy +31.3 meV/atom above DFT's lowest, where the learned potential had +1.8 above its own lowest of these.
On the final k-mesh, 3×4×3, the largest force is 0.033 eV/Å.
The gap is 0.97 eV, and direct.
The valence top lies at k = (0.333, 0.000, 0.000) in the calculated cell's axes, and is 65% Cu d, 16% O p and 15% Cr d. Its inverse masses along x, y and z are 0.01, 0.05 and 0.01 per electron mass.
The conduction bottom lies at k = (0.333, 0.000, 0.000) in the calculated cell's axes, and is 61% Cr d, 17% O p and 16% Pa f. Its inverse masses along x, y and z are 0.08, 0.08 and 0.30 per electron mass.
The relaxation and the bands in r²SCAN+rVV10 took 24007 s on 16 CPU cores (AMD EPYC).
In our DFT code, on that code's own k-mesh, r²SCAN without rVV10 gives a gap of 0.96 eV and the hybrid with 16.2% exact exchange 1.99 eV. That share is 1/ε∞, with ε∞ = 6.17 from r²SCAN's linear response for S134, since this one's own ε∞ wasn't calculated. Adding the shift gives 2.00 eV.
The density of states per eV and atom, smeared by 0.1 eV, against the energy in eV from the valence top. An orbital's share counts only what lies in the atoms' spheres. Energies with no states are left out. Columns: total, O p, Cr d, Cu d, Pa d, Pa f.
-6.8: 0.03 0.01 0.01 0.00 0.00 0.00
-6.6: 0.26 0.13 0.06 0.00 0.01 0.00
-6.4: 0.59 0.33 0.13 0.00 0.06 0.00
-6.2: 0.60 0.34 0.13 0.00 0.06 0.00
-6.0: 0.50 0.25 0.14 0.00 0.01 0.00
-5.8: 1.16 0.58 0.32 0.02 0.01 0.00
-5.6: 1.09 0.54 0.29 0.03 0.01 0.01
-5.4: 1.14 0.56 0.29 0.01 0.02 0.01
-5.2: 1.47 0.71 0.39 0.01 0.01 0.03
-5.0: 1.46 0.71 0.39 0.01 0.01 0.03
-4.8: 0.94 0.47 0.22 0.01 0.01 0.02
-4.6: 0.70 0.39 0.09 0.01 0.01 0.02
-4.4: 0.60 0.35 0.05 0.01 0.01 0.02
-4.2: 0.52 0.30 0.03 0.01 0.01 0.01
-4.0: 0.86 0.52 0.04 0.02 0.02 0.02
-3.8: 0.85 0.52 0.04 0.01 0.01 0.03
-3.6: 0.91 0.56 0.03 0.01 0.01 0.03
-3.4: 0.85 0.54 0.03 0.01 0.01 0.03
-3.2: 0.82 0.54 0.02 0.01 0.01 0.02
-3.0: 0.81 0.54 0.02 0.01 0.01 0.02
-2.8: 0.78 0.52 0.02 0.02 0.01 0.02
-2.6: 0.80 0.55 0.02 0.02 0.01 0.02
-2.4: 1.02 0.72 0.02 0.03 0.01 0.02
-2.2: 1.29 0.94 0.02 0.02 0.00 0.02
-2.0: 0.84 0.63 0.01 0.01 0.00 0.01
-1.8: 0.28 0.21 0.00 0.00 0.00 0.00
-1.6: 0.01 0.00 0.00 0.00 0.00 0.00
-1.2: 0.02 0.00 0.00 0.02 0.00 0.00
-1.0: 0.56 0.07 0.02 0.43 0.00 0.00
-0.8: 0.29 0.04 0.01 0.23 0.00 0.00
-0.2: 0.10 0.01 0.01 0.06 0.00 0.00
0.0: 0.46 0.07 0.07 0.28 0.00 0.00
0.2: 0.04 0.01 0.01 0.03 0.00 0.00
0.8: 0.04 0.01 0.02 0.00 0.00 0.01
1.0: 0.52 0.09 0.28 0.01 0.01 0.07
1.2: 0.81 0.15 0.44 0.01 0.01 0.10
1.4: 1.05 0.23 0.57 0.01 0.01 0.11
1.6: 0.99 0.23 0.50 0.02 0.01 0.13
1.8: 0.61 0.05 0.11 0.01 0.00 0.40
2.0: 0.54 0.05 0.12 0.00 0.00 0.32
2.2: 0.75 0.10 0.22 0.00 0.01 0.35
2.4: 0.87 0.11 0.21 0.00 0.01 0.46
2.6: 0.77 0.12 0.24 0.00 0.01 0.32
2.8: 0.72 0.12 0.24 0.00 0.01 0.25
3.0: 0.69 0.13 0.26 0.00 0.01 0.19
3.2: 0.66 0.15 0.29 0.00 0.01 0.10
3.4: 0.62 0.15 0.28 0.00 0.01 0.07
3.6: 0.74 0.19 0.32 0.01 0.01 0.08

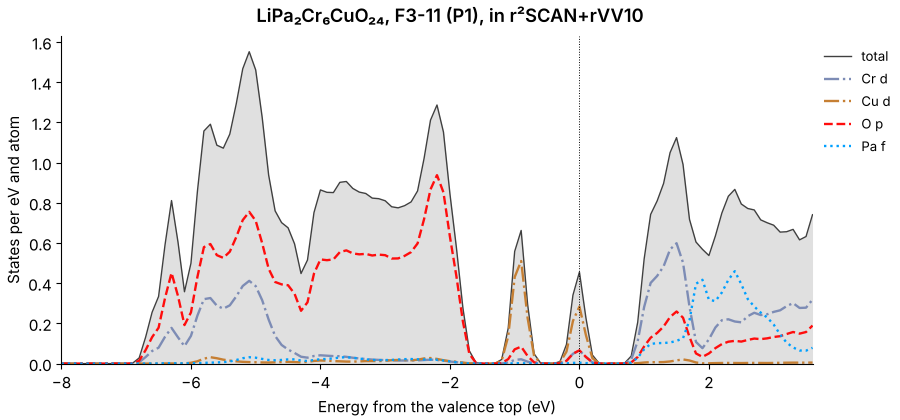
Density of states of F3-11, smeared by 0.1 eV. The gap on the k-mesh is 0.97 eV. The valence top has most weight on Cu d, and the conduction bottom on Cr d. No bands along a path were calculated for this cell of 34 atoms.

F3-3, an ordering of polymorph F3, has 34 atoms in the cell that was calculated.
Its relaxation, from the learned potential's structure, with the volume in Å³/atom, the pressure in GPa, the largest force in eV/Å and the energy in meV/atom above the last step's:
18.339 -4.27 1.014 +16.03
17.974 -3.93 1.017 +12.25
17.605 -2.41 0.697 +6.38
17.095 +0.25 0.249 +3.20
16.910 -0.34 0.290 +1.29
16.763 -0.61 0.493 +1.44
16.727 -0.24 0.265 +0.60
16.600 -0.40 0.289 +0.29
16.536 +0.09 0.164 +0.22
16.583 0.00 0.154 +0.07
16.532 -0.32 0.238 +0.11
16.522 +0.13 0.068 +0.04
16.472 -0.17 0.136 +0.05
16.548 -0.04 0.059 -0.01
16.509 -0.15 0.056 0.00
16.448 +0.02 0.049 +0.03
16.474 +0.05 0.020 0.00
Relaxed:
R3; a 9.026, b 9.026, c 23.815, α 90.0, β 90.0, γ 120.0
Li 3a 0.333 0.667 0.220
Pa 3a 0.667 0.333 0.103
Pa 3a 0.000 0.000 0.055
Cr 9b 0.058 0.374 0.326
Cr 9b 0.710 0.987 0.165
Cu 3a 0.000 0.000 0.267
O 9b 0.137 0.648 0.172
O 9b 0.827 0.810 0.319
O 9b 0.586 0.482 0.339
O 9b 0.316 0.845 0.271
O 9b 0.138 0.217 0.109
O 9b 0.809 0.562 0.153
O 9b 0.583 0.470 0.048
O 9b 0.805 0.984 0.222
Li has 6 O at 2.05–2.08 Å; Pa has 6 O at 2.15–2.17 Å; Cr has 4 O at 1.58–1.71 Å; Cu has 6 O at 2.00–2.06 Å.
By those neighbours, no two Li share an anion; no two Pa share an anion; no two Cr share an anion; no two Cu share an anion. All the bonds between cations and anions together form a three-dimensional network.

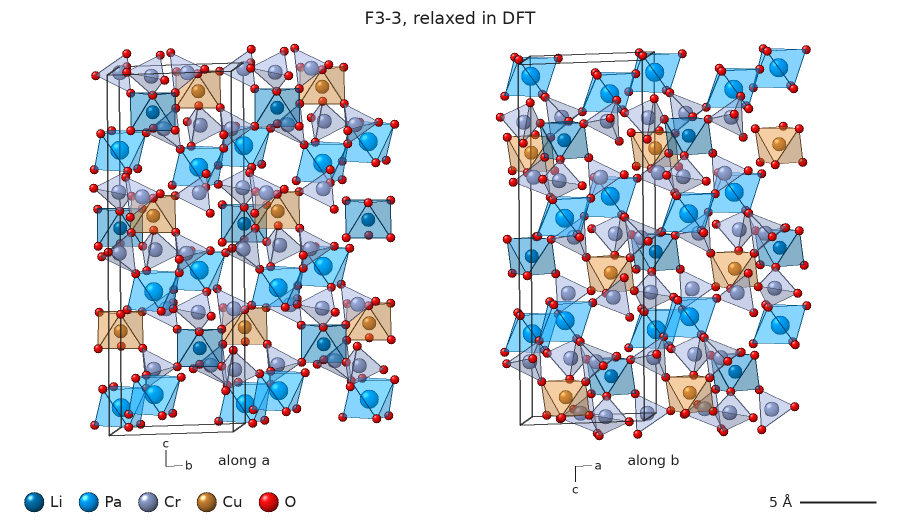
F3-3, relaxed in DFT, seen along a (left) and along b (right), with its conventional cell outlined. Polyhedra are drawn round Li, Pa, Cr and Cu.

Volume 16.47 Å³/atom. Energy +27.3 meV/atom above DFT's lowest, where the learned potential had +0.4 above its own lowest of these.
On the final k-mesh, 3×4×3, the largest force is 0.021 eV/Å.
The gap is 1.03 eV, and direct to within 0.005 eV.
The valence top lies at k = (0.333, 0.000, 0.000) in the calculated cell's axes, and is 66% Cu d, 16% O p and 14% Cr d. Its inverse masses along x, y and z are 0.02, 0.07 and 0.06 per electron mass.
The conduction bottom lies at k = (0.000, 0.000, 0.333) in the calculated cell's axes, and is 62% Cr d, 18% O p and 15% Pa f. Its inverse masses along x, y and z are 0.14, 0.15 and 0.07 per electron mass.
The relaxation and the bands in r²SCAN+rVV10 took 17969 s on 16 CPU cores (AMD EPYC).
In our DFT code, on that code's own k-mesh, r²SCAN without rVV10 gives a gap of 1.01 eV and the hybrid with 16.2% exact exchange 2.00 eV. That share is 1/ε∞, with ε∞ = 6.17 from r²SCAN's linear response for S134, since this one's own ε∞ wasn't calculated. Adding the shift gives 2.02 eV.
The density of states per eV and atom, smeared by 0.1 eV, against the energy in eV from the valence top. An orbital's share counts only what lies in the atoms' spheres. Energies with no states are left out. Columns: total, O p, Cr d, Cu d, Pa d, Pa f.
-6.8: 0.12 0.06 0.03 0.00 0.00 0.00
-6.6: 0.19 0.10 0.05 0.00 0.00 0.00
-6.4: 0.64 0.36 0.14 0.00 0.07 0.00
-6.2: 0.55 0.30 0.12 0.00 0.06 0.00
-6.0: 0.70 0.35 0.20 0.01 0.01 0.00
-5.8: 1.14 0.57 0.31 0.03 0.01 0.00
-5.6: 0.99 0.49 0.26 0.02 0.01 0.00
-5.4: 1.04 0.51 0.26 0.01 0.02 0.01
-5.2: 1.49 0.73 0.39 0.01 0.01 0.03
-5.0: 1.48 0.72 0.40 0.01 0.01 0.03
-4.8: 0.94 0.48 0.22 0.01 0.01 0.01
-4.6: 0.66 0.37 0.08 0.01 0.01 0.02
-4.4: 0.53 0.31 0.04 0.01 0.01 0.02
-4.2: 0.68 0.40 0.04 0.01 0.01 0.02
-4.0: 0.93 0.56 0.05 0.01 0.02 0.03
-3.8: 0.78 0.48 0.03 0.01 0.01 0.02
-3.6: 0.84 0.53 0.03 0.01 0.01 0.02
-3.4: 0.89 0.57 0.03 0.01 0.01 0.02
-3.2: 0.95 0.62 0.02 0.01 0.01 0.03
-3.0: 0.50 0.33 0.01 0.01 0.01 0.01
-2.8: 0.76 0.51 0.02 0.03 0.01 0.01
-2.6: 0.92 0.63 0.02 0.02 0.01 0.02
-2.4: 1.20 0.85 0.02 0.02 0.01 0.03
-2.2: 1.33 0.97 0.02 0.02 0.00 0.02
-2.0: 0.86 0.65 0.01 0.01 0.00 0.01
-1.8: 0.05 0.04 0.00 0.00 0.00 0.00
-1.2: 0.04 0.00 0.00 0.03 0.00 0.00
-1.0: 0.63 0.08 0.02 0.49 0.00 0.00
-0.8: 0.21 0.03 0.01 0.17 0.00 0.00
-0.2: 0.10 0.01 0.01 0.06 0.00 0.00
0.0: 0.46 0.07 0.06 0.29 0.00 0.00
0.2: 0.04 0.01 0.01 0.03 0.00 0.00
0.8: 0.01 0.00 0.01 0.00 0.00 0.00
1.0: 0.40 0.07 0.22 0.00 0.01 0.05
1.2: 1.05 0.20 0.56 0.02 0.02 0.13
1.4: 0.84 0.18 0.45 0.02 0.01 0.08
1.6: 1.09 0.26 0.58 0.01 0.01 0.12
1.8: 0.61 0.04 0.09 0.00 0.00 0.43
2.0: 0.53 0.05 0.12 0.00 0.00 0.32
2.2: 0.89 0.12 0.28 0.00 0.01 0.38
2.4: 0.63 0.09 0.18 0.00 0.01 0.28
2.6: 0.83 0.12 0.22 0.00 0.01 0.40
2.8: 0.86 0.14 0.28 0.00 0.01 0.33
3.0: 0.73 0.15 0.29 0.00 0.01 0.18
3.2: 0.69 0.15 0.29 0.00 0.01 0.14
3.4: 0.50 0.12 0.22 0.00 0.01 0.05
3.6: 0.75 0.20 0.33 0.01 0.01 0.07

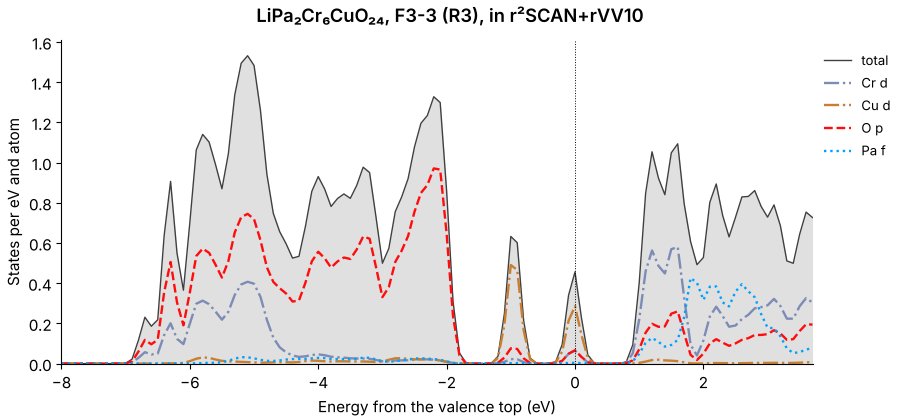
Density of states of F3-3, smeared by 0.1 eV. The gap on the k-mesh is 1.03 eV. The valence top has most weight on Cu d, and the conduction bottom on Cr d. No bands along a path were calculated for this cell of 34 atoms.

F3-8, an ordering of polymorph F3, has 34 atoms in the cell that was calculated.
Its relaxation, from the learned potential's structure, with the volume in Å³/atom, the pressure in GPa, the largest force in eV/Å and the energy in meV/atom above the last step's:
18.393 -4.33 0.965 +13.04
18.027 -3.97 0.994 +9.82
17.468 -1.51 0.506 +2.44
17.138 +0.33 0.251 +1.57
17.010 +0.33 0.273 +0.86
17.011 -0.32 0.182 +0.35
16.979 -0.18 0.172 +0.39
16.926 +0.08 0.103 +0.16
16.912 -0.06 0.086 +0.08
16.901 -0.10 0.048 +0.02
16.878 -0.06 0.033 0.00
Relaxed:
P1; a 9.270, b 9.271, c 9.383, α 60.4, β 60.4, γ 60.0
Li 0.768 0.742 0.720
Pa 0.545 0.519 0.388
Pa 0.045 0.019 0.889
Cr 0.386 0.939 0.043
Cr 0.894 0.104 0.537
Cr 0.963 0.605 0.043
Cr 0.129 0.436 0.537
Cr 0.630 0.360 0.043
Cr 0.462 0.869 0.538
Cu 0.266 0.240 0.225
O 0.298 0.469 0.531
O 0.126 0.423 0.057
O 0.015 0.763 0.034
O 0.186 0.990 0.034
O 0.604 0.386 0.223
O 0.293 0.897 0.722
O 0.959 0.606 0.547
O 0.886 0.934 0.546
O 0.688 0.515 0.876
O 0.540 0.893 0.875
O 0.632 0.860 0.546
O 0.916 0.664 0.877
O 0.413 0.760 0.222
O 0.494 0.674 0.532
O 0.699 0.272 0.532
O 0.086 0.267 0.722
O 0.924 0.060 0.721
O 0.787 0.160 0.034
O 0.391 0.100 0.058
O 0.448 0.366 0.059
O 0.056 0.155 0.369
O 0.179 0.391 0.370
O 0.786 0.577 0.224
O 0.415 0.031 0.371
Li has 6 O at 2.08–2.14 Å; Pa has 6 O at 2.15–2.17 Å; Cr has 4 O at 1.58–1.71 Å; Cu has 6 O at 2.03–2.05 Å.
By those neighbours, no two Li share an anion; no two Pa share an anion; no two Cr share an anion; no two Cu share an anion. All the bonds between cations and anions together form a three-dimensional network.

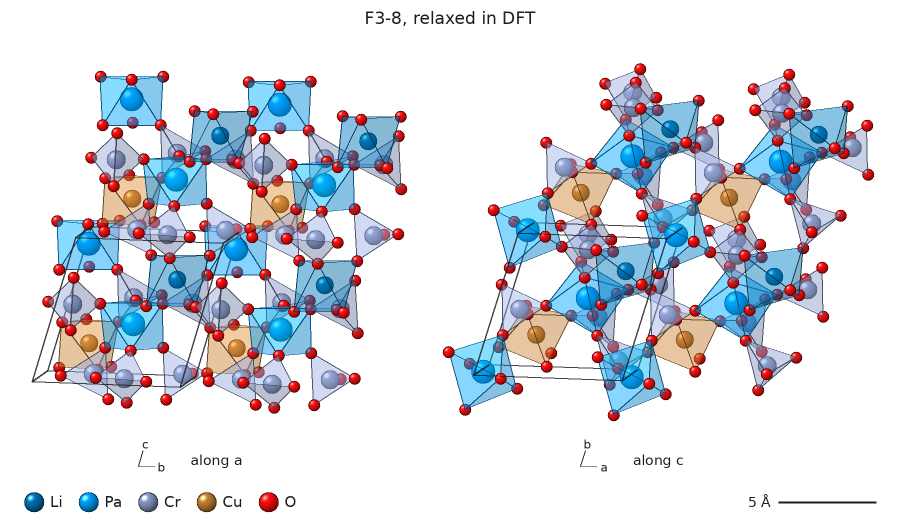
F3-8, relaxed in DFT, seen along a (left) and along c (right), with its conventional cell outlined. Polyhedra are drawn round Li, Pa, Cr and Cu.

Volume 16.88 Å³/atom. Energy +28.8 meV/atom above DFT's lowest, where the learned potential had +1.2 above its own lowest of these.
On the final k-mesh, 3×3×3, the largest force is 0.033 eV/Å.
The gap is 1.09 eV, and direct to within 0.005 eV.
The valence top lies at k = (0.333, 0.000, 0.000) in the calculated cell's axes, and is 67% Cu d, 15% O p and 14% Cr d. Its inverse masses along x, y and z are 0.05, 0.12 and 0.21 per electron mass.
The conduction bottom lies at k = (0.000, 0.000, 0.000) in the calculated cell's axes, and is 62% Cr d, 17% O p, 14% Pa f and 4% Pa d. Its inverse masses along x, y and z are 0.19, 0.20 and 0.33 per electron mass.
The relaxation and the bands in r²SCAN+rVV10 took 12451 s on 16 CPU cores (AMD EPYC).
In our DFT code, on that code's own k-mesh, r²SCAN without rVV10 gives a gap of 1.08 eV and the hybrid with 16.2% exact exchange 2.05 eV. That share is 1/ε∞, with ε∞ = 6.17 from r²SCAN's linear response for S134, since this one's own ε∞ wasn't calculated. Adding the shift gives 2.06 eV.
The density of states per eV and atom, smeared by 0.1 eV, against the energy in eV from the valence top. An orbital's share counts only what lies in the atoms' spheres. Energies with no states are left out. Columns: total, O p, Cr d, Cu d, Pa d, Pa f.
-6.6: 0.19 0.10 0.05 0.00 0.00 0.00
-6.4: 0.67 0.37 0.15 0.00 0.07 0.00
-6.2: 0.57 0.32 0.12 0.00 0.07 0.00
-6.0: 0.26 0.13 0.07 0.00 0.01 0.00
-5.8: 0.99 0.51 0.28 0.02 0.01 0.00
-5.6: 0.92 0.46 0.25 0.03 0.01 0.00
-5.4: 0.96 0.47 0.24 0.02 0.01 0.01
-5.2: 1.33 0.64 0.35 0.01 0.01 0.02
-5.0: 1.62 0.77 0.45 0.01 0.01 0.04
-4.8: 1.18 0.57 0.32 0.00 0.01 0.02
-4.6: 0.77 0.41 0.15 0.00 0.01 0.02
-4.4: 0.79 0.46 0.08 0.01 0.01 0.03
-4.2: 0.50 0.30 0.03 0.01 0.01 0.02
-4.0: 0.79 0.47 0.03 0.01 0.02 0.02
-3.8: 0.79 0.48 0.03 0.02 0.01 0.02
-3.6: 0.90 0.56 0.03 0.02 0.01 0.03
-3.4: 0.88 0.55 0.03 0.01 0.01 0.03
-3.2: 0.90 0.58 0.02 0.01 0.01 0.02
-3.0: 0.79 0.52 0.02 0.01 0.01 0.02
-2.8: 0.59 0.39 0.01 0.02 0.01 0.01
-2.6: 0.83 0.56 0.02 0.02 0.01 0.02
-2.4: 1.11 0.77 0.02 0.03 0.01 0.03
-2.2: 0.99 0.71 0.02 0.02 0.00 0.02
-2.0: 1.14 0.85 0.01 0.01 0.00 0.01
-1.8: 0.68 0.52 0.01 0.01 0.00 0.01
-1.6: 0.03 0.03 0.00 0.00 0.00 0.00
-1.0: 0.32 0.04 0.01 0.25 0.00 0.00
-0.8: 0.53 0.07 0.02 0.41 0.00 0.00
-0.6: 0.02 0.00 0.00 0.02 0.00 0.00
-0.2: 0.12 0.02 0.02 0.08 0.00 0.00
0.0: 0.44 0.06 0.06 0.28 0.00 0.01
0.2: 0.03 0.00 0.00 0.02 0.00 0.00
1.0: 0.15 0.02 0.09 0.00 0.00 0.01
1.2: 0.76 0.13 0.42 0.01 0.02 0.08
1.4: 1.01 0.20 0.53 0.02 0.01 0.12
1.6: 0.98 0.23 0.53 0.02 0.01 0.08
1.8: 0.67 0.15 0.31 0.01 0.00 0.14
2.0: 0.52 0.02 0.04 0.00 0.00 0.43
2.2: 0.41 0.05 0.12 0.00 0.00 0.19
2.4: 1.13 0.15 0.34 0.00 0.01 0.52
2.6: 1.22 0.17 0.33 0.00 0.01 0.59
2.8: 0.76 0.12 0.22 0.00 0.01 0.33
3.0: 0.42 0.08 0.16 0.00 0.01 0.13
3.2: 0.57 0.12 0.25 0.00 0.01 0.10
3.4: 0.78 0.18 0.35 0.00 0.01 0.10
3.6: 0.77 0.19 0.34 0.00 0.01 0.08
3.8: 0.49 0.13 0.21 0.00 0.01 0.05

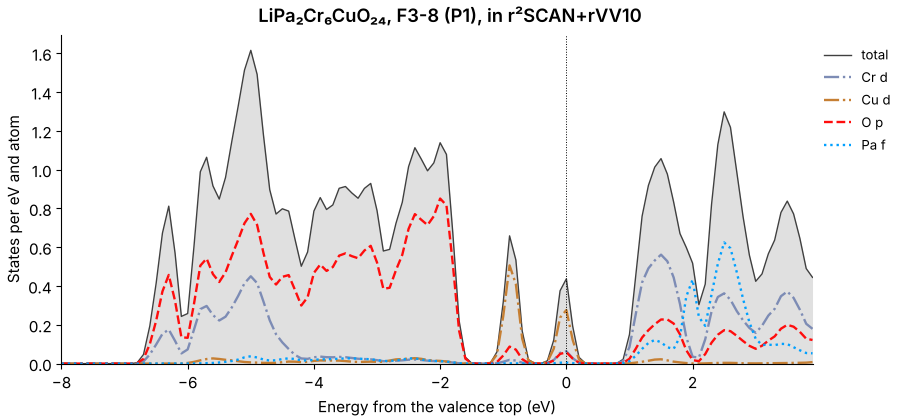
Density of states of F3-8, smeared by 0.1 eV. The gap on the k-mesh is 1.09 eV. The valence top has most weight on Cu d, and the conduction bottom on Cr d. No bands along a path were calculated for this cell of 34 atoms.

S101, an ordered state, has 34 atoms in the cell that was calculated.
Relaxed:
P1; a 8.947, b 8.947, c 10.410, α 64.6, β 64.6, γ 60.0
Li 0.307 0.307 0.080
Pa 0.000 0.000 0.000
Pa 0.500 0.500 0.501
Cr 0.113 0.682 0.805
Cr 0.882 0.318 0.194
Cr 0.400 0.113 0.805
Cr 0.317 0.606 0.195
Cr 0.606 0.882 0.195
Cr 0.683 0.399 0.805
Cu 0.689 0.689 0.932
O 0.659 0.446 0.636
O 0.825 0.857 0.139
O 0.183 0.135 0.857
O 0.340 0.561 0.363
O 0.825 0.182 0.856
O 0.562 0.735 0.363
O 0.259 0.659 0.636
O 0.856 0.180 0.138
O 0.735 0.340 0.363
O 0.136 0.824 0.857
O 0.179 0.825 0.139
O 0.446 0.259 0.636
O 0.574 0.839 0.077
O 0.755 0.532 0.804
O 0.533 0.909 0.803
O 0.509 0.575 0.077
O 0.493 0.424 0.922
O 0.478 0.084 0.199
O 0.238 0.479 0.199
O 0.424 0.161 0.922
O 0.084 0.239 0.198
O 0.162 0.492 0.922
O 0.839 0.511 0.077
O 0.910 0.754 0.803
Li has 6 O at 2.08–2.12 Å; Pa has 6 O at 2.15–2.17 Å; Cr has 4 O at 1.58–1.71 Å; Cu has 6 O at 2.03–2.06 Å.
By those neighbours, no two Li share an anion; no two Pa share an anion; no two Cr share an anion; no two Cu share an anion. All the bonds between cations and anions together form a three-dimensional network.
Volume 18.44 Å³/atom. Energy +36.5 meV/atom above DFT's lowest, where the learned potential had +8.7 above its own lowest of these.
On the final k-mesh, 3×3×3, the largest force is 0.044 eV/Å.
The gap is 1.05 eV, and the smallest direct one 1.07 eV.
The valence top lies at k = (0.333, 0.333, 0.000) in the calculated cell's axes, and is 65% Cu d, 17% O p and 14% Cr d. Its inverse masses along x, y and z are 0.06, 0.12 and 0.03 per electron mass.
The conduction bottom lies at k = (0.000, 0.000, 0.000) in the calculated cell's axes, and is 57% Cr d, 22% Pa f and 17% O p. Its inverse masses along x, y and z are 0.00, 0.00 and 0.42 per electron mass.
The relaxation and the bands in r²SCAN+rVV10 took 16413 s on 16 CPU cores (Intel(R) Xeon(R) Processor).
In our DFT code, on that code's own k-mesh, r²SCAN without rVV10 gives a gap of 1.04 eV and the hybrid with 16.2% exact exchange 2.04 eV. That share is 1/ε∞, with ε∞ = 6.17 from r²SCAN's linear response for S134, since this one's own ε∞ wasn't calculated. Adding the shift gives 2.06 eV.

S134, an ordered state, has 34 atoms in the cell that was calculated.
Its relaxation, from the learned potential's structure, with the volume in Å³/atom, the pressure in GPa, the largest force in eV/Å and the energy in meV/atom above the last step's:
16.270 -4.99 1.009 +37.61
15.971 -4.71 1.013 +33.77
15.714 -4.46 0.974 +30.43
15.469 -4.24 0.927 +27.45
15.225 -3.88 0.850 +24.35
14.962 -3.15 0.710 +20.41
14.691 -2.56 0.750 +17.16
14.348 -1.35 0.428 +13.47
13.995 -0.45 0.369 +10.49
13.663 -0.61 0.624 +7.92
13.339 +0.05 0.622 +5.84
13.228 +0.35 0.868 +6.42
13.219 +1.51 0.897 +3.81
13.151 -0.26 0.574 +2.63
13.254 -0.12 0.538 +1.99
13.393 +0.39 0.616 +2.19
13.115 +0.43 0.884 +2.33
13.228 -0.55 0.725 +1.52
13.105 +0.44 1.513 +3.28
13.268 +0.23 0.478 +0.97
13.179 +0.27 0.606 +0.87
13.231 0.00 0.354 +0.53
13.184 +0.08 0.246 +0.36
13.237 -0.06 0.272 +0.24
13.172 +0.27 0.417 +0.39
13.200 +0.03 0.108 +0.10
13.192 +0.17 0.248 +0.12
13.203 +0.05 0.111 +0.03
13.199 +0.01 0.097 +0.03
13.196 +0.07 0.076 0.00
13.191 -0.07 0.052 0.00
13.185 -0.08 0.053 -0.01
13.145 +0.36 0.051 +0.06
13.180 +0.09 0.046 0.00
The relaxation didn't finish. Its last structure:
P1; a 5.779, b 8.743, c 9.529, α 109.5, β 92.7, γ 97.3
Li 0.193 0.079 0.025
Pa 0.805 0.341 0.662
Pa 0.119 0.666 0.328
Cr 0.276 0.300 0.369
Cr 0.651 0.705 0.621
Cr 0.736 0.317 0.042
Cr 0.235 0.070 0.685
Cr 0.689 0.936 0.304
Cr 0.183 0.689 0.947
Cu 0.717 0.934 0.965
O 0.023 0.835 0.981
O 0.206 0.121 0.249
O 0.719 0.883 0.748
O 0.888 0.165 0.006
O 0.259 0.977 0.802
O 0.671 0.025 0.182
O 0.165 0.939 0.518
O 0.762 0.070 0.470
O 0.164 0.605 0.081
O 0.281 0.439 0.283
O 0.640 0.563 0.705
O 0.762 0.401 0.909
O 0.895 0.811 0.259
O 0.453 0.767 0.949
O 0.537 0.316 0.452
O 0.858 0.669 0.503
O 0.827 0.461 0.210
O 0.486 0.188 0.688
O 0.029 0.193 0.732
O 0.437 0.819 0.301
O 0.076 0.338 0.491
O 0.097 0.543 0.779
O 0.467 0.247 0.039
O 0.393 0.692 0.535
Li has 5 O at 1.98–2.13 Å; Pa has 8 O at 2.15–2.45 Å; Cr has 4 O at 1.59–1.69 Å; Cu has 5 O at 1.94–2.09 Å.
By those neighbours, no two Li share an anion; no two Pa share an anion; no two Cr share an anion; no two Cu share an anion. All the bonds between cations and anions together form a three-dimensional network.

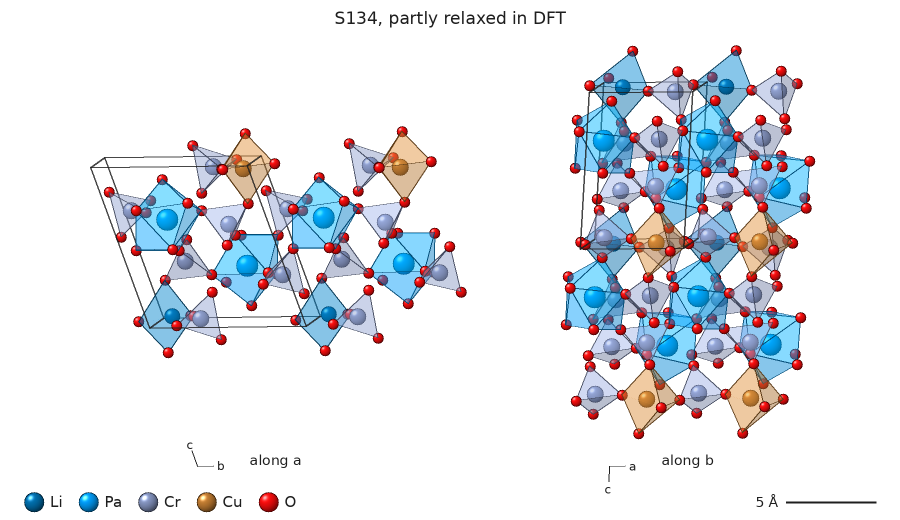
S134, partly relaxed in DFT, seen along a (left) and along b (right), with its conventional cell outlined. Polyhedra are drawn round Li, Pa, Cr and Cu.

Volume 13.19 Å³/atom. Energy 0.0 meV/atom above DFT's lowest, where the learned potential had +10.0 above its own lowest of these.
On the final k-mesh, 4×3×3, the largest force is 0.066 eV/Å.
The gap is 0.72 eV, and the smallest direct one 0.80 eV.
The valence top lies at k = (0.500, 0.333, 0.000) in the calculated cell's axes, and is 62% Cu d, 18% O p and 15% Cr d. Its inverse masses along x, y and z are 0.16, 0.08 and 0.16 per electron mass.
The conduction bottom lies at k = (0.000, 0.000, 0.333) in the calculated cell's axes, and is 55% Cr d, 25% Pa f and 15% O p. Its inverse masses along x, y and z are 0.69, 0.05 and 0.03 per electron mass.
The relaxation and the bands in r²SCAN+rVV10 took 21674 s on 16 CPU cores (AMD EPYC).
In our DFT code, on that code's own k-mesh, r²SCAN without rVV10 gives a gap of 0.72 eV and the hybrid with 16.2% exact exchange 1.61 eV. That share is 1/ε∞, with ε∞ = 6.17 from r²SCAN's linear response for this state. Adding the shift gives 1.61 eV.
The bands nearest the valence top, in eV from it:
Γ: -1.85 -1.81 -1.70 -1.13 -1.11 -1.07 -0.62 -0.10 0.73 0.81 0.95 0.99 1.01 1.08 1.16 1.23
X: -1.93 -1.89 -1.80 -1.12 -1.05 -0.73 -0.52 -0.03 0.89 0.94 0.99 1.06 1.11 1.22 1.25 1.35
Y: -1.90 -1.80 -1.67 -1.13 -1.11 -1.06 -0.61 -0.10 0.71 0.81 0.91 0.96 1.03 1.08 1.20 1.28
Z: -1.86 -1.76 -1.71 -1.12 -1.10 -1.06 -0.61 -0.08 0.74 0.82 0.93 0.96 1.02 1.11 1.17 1.22
R_2: -1.87 -1.85 -1.79 -1.12 -1.06 -0.73 -0.53 -0.03 0.79 0.87 0.99 1.09 1.15 1.24 1.25 1.34
T_2: -1.95 -1.78 -1.76 -1.12 -1.12 -1.06 -0.62 -0.11 0.73 0.85 0.91 0.98 0.99 1.13 1.16 1.23
U_2: -1.95 -1.90 -1.82 -1.11 -1.05 -0.73 -0.53 0.01 0.79 0.86 0.96 1.04 1.11 1.25 1.28 1.37
V_2: -1.95 -1.88 -1.75 -1.12 -1.05 -0.73 -0.52 -0.04 0.85 0.96 1.02 1.10 1.13 1.16 1.23 1.28
0.2 of the way from Γ to X: -1.87 -1.81 -1.72 -1.13 -1.08 -1.05 -0.61 -0.09 0.76 0.83 0.92 0.98 1.06 1.09 1.18 1.22
0.4 of the way from Γ to X: -1.89 -1.83 -1.77 -1.13 -1.07 -0.96 -0.59 -0.07 0.83 0.87 0.91 1.00 1.09 1.11 1.21 1.25
0.6 of the way from Γ to X: -1.90 -1.86 -1.80 -1.12 -1.06 -0.85 -0.56 -0.05 0.88 0.90 0.95 1.03 1.10 1.16 1.23 1.29
0.8 of the way from Γ to X: -1.92 -1.89 -1.80 -1.12 -1.05 -0.76 -0.53 -0.03 0.89 0.92 0.98 1.05 1.11 1.20 1.25 1.31
0.2 of the way from Y to Γ: -1.89 -1.80 -1.67 -1.13 -1.11 -1.06 -0.62 -0.10 0.72 0.82 0.91 0.96 1.03 1.08 1.20 1.28
0.4 of the way from Y to Γ: -1.88 -1.81 -1.68 -1.13 -1.11 -1.06 -0.62 -0.10 0.72 0.82 0.91 0.98 1.02 1.08 1.18 1.28
0.6 of the way from Y to Γ: -1.86 -1.81 -1.69 -1.13 -1.11 -1.07 -0.62 -0.10 0.73 0.82 0.92 0.98 1.01 1.08 1.17 1.26
0.8 of the way from Y to Γ: -1.85 -1.81 -1.70 -1.13 -1.11 -1.07 -0.62 -0.10 0.73 0.81 0.94 0.99 1.01 1.08 1.16 1.24
0.2 of the way from Γ to Z: -1.85 -1.81 -1.70 -1.12 -1.11 -1.07 -0.62 -0.10 0.73 0.81 0.95 0.98 1.02 1.07 1.16 1.23
0.4 of the way from Γ to Z: -1.85 -1.82 -1.69 -1.12 -1.11 -1.07 -0.62 -0.09 0.73 0.81 0.95 0.97 1.04 1.05 1.16 1.22
0.6 of the way from Γ to Z: -1.85 -1.81 -1.69 -1.12 -1.11 -1.06 -0.62 -0.09 0.74 0.82 0.95 0.96 1.04 1.07 1.17 1.22
0.8 of the way from Γ to Z: -1.85 -1.78 -1.70 -1.12 -1.10 -1.06 -0.61 -0.08 0.74 0.82 0.93 0.96 1.02 1.10 1.17 1.22
0.2 of the way from R_2 to Γ: -1.88 -1.86 -1.78 -1.12 -1.06 -0.76 -0.54 -0.04 0.81 0.86 0.97 1.08 1.16 1.20 1.25 1.34
0.4 of the way from R_2 to Γ: -1.91 -1.87 -1.76 -1.12 -1.06 -0.85 -0.56 -0.05 0.82 0.86 0.93 1.02 1.14 1.17 1.21 1.30
0.6 of the way from R_2 to Γ: -1.91 -1.87 -1.73 -1.13 -1.07 -0.96 -0.59 -0.07 0.81 0.89 0.90 0.96 1.08 1.10 1.24 1.26
0.8 of the way from R_2 to Γ: -1.88 -1.83 -1.71 -1.13 -1.08 -1.05 -0.61 -0.09 0.76 0.84 0.92 0.96 1.04 1.08 1.20 1.24
0.2 of the way from Γ to T_2: -1.86 -1.81 -1.71 -1.12 -1.11 -1.07 -0.62 -0.10 0.73 0.81 0.94 0.99 1.02 1.08 1.16 1.23
0.4 of the way from Γ to T_2: -1.87 -1.82 -1.72 -1.12 -1.11 -1.06 -0.62 -0.10 0.73 0.83 0.92 0.98 1.03 1.07 1.16 1.24
0.6 of the way from Γ to T_2: -1.90 -1.81 -1.74 -1.12 -1.12 -1.06 -0.62 -0.11 0.73 0.84 0.92 0.97 1.02 1.09 1.17 1.24
0.8 of the way from Γ to T_2: -1.93 -1.79 -1.75 -1.12 -1.12 -1.06 -0.62 -0.11 0.73 0.84 0.91 0.98 1.00 1.11 1.17 1.23
0.2 of the way from U_2 to Γ: -1.95 -1.91 -1.80 -1.11 -1.05 -0.76 -0.53 0.00 0.80 0.85 0.95 1.05 1.10 1.22 1.26 1.37
0.4 of the way from U_2 to Γ: -1.93 -1.91 -1.77 -1.12 -1.06 -0.85 -0.56 -0.02 0.83 0.86 0.93 1.04 1.07 1.14 1.24 1.31
0.6 of the way from U_2 to Γ: -1.90 -1.86 -1.74 -1.12 -1.06 -0.96 -0.59 -0.05 0.80 0.88 0.90 1.01 1.05 1.08 1.22 1.28
0.8 of the way from U_2 to Γ: -1.87 -1.82 -1.71 -1.12 -1.08 -1.05 -0.61 -0.08 0.76 0.83 0.92 0.99 1.04 1.07 1.19 1.23
0.2 of the way from Γ to V_2: -1.87 -1.81 -1.73 -1.13 -1.08 -1.05 -0.61 -0.09 0.76 0.83 0.92 0.99 1.06 1.08 1.18 1.22
0.4 of the way from Γ to V_2: -1.90 -1.81 -1.77 -1.13 -1.06 -0.96 -0.58 -0.07 0.82 0.86 0.90 1.02 1.08 1.10 1.21 1.25
0.6 of the way from Γ to V_2: -1.90 -1.86 -1.78 -1.12 -1.05 -0.85 -0.55 -0.05 0.88 0.89 0.93 1.05 1.10 1.13 1.23 1.31
0.8 of the way from Γ to V_2: -1.92 -1.88 -1.76 -1.12 -1.05 -0.76 -0.53 -0.04 0.86 0.94 1.00 1.08 1.13 1.15 1.24 1.30
The density of states per eV and atom, smeared by 0.1 eV, against the energy in eV from the valence top. An orbital's share counts only what lies in the atoms' spheres. Energies with no states are left out. Columns: total, O p, Cr d, Cu d, Pa d, Pa f.
-7.0: 0.01 0.00 0.00 0.00 0.00 0.00
-6.8: 0.18 0.09 0.04 0.00 0.00 0.00
-6.6: 0.57 0.30 0.14 0.00 0.04 0.00
-6.4: 0.86 0.44 0.22 0.00 0.04 0.01
-6.2: 1.05 0.54 0.26 0.01 0.04 0.01
-6.0: 0.87 0.45 0.21 0.01 0.03 0.01
-5.8: 0.96 0.48 0.23 0.02 0.02 0.01
-5.6: 1.16 0.58 0.27 0.02 0.01 0.02
-5.4: 1.14 0.57 0.27 0.02 0.01 0.02
-5.2: 1.05 0.53 0.25 0.01 0.01 0.01
-5.0: 1.06 0.53 0.25 0.01 0.01 0.01
-4.8: 0.75 0.39 0.16 0.01 0.01 0.01
-4.6: 0.57 0.32 0.08 0.01 0.01 0.01
-4.4: 0.66 0.38 0.06 0.01 0.01 0.01
-4.2: 0.70 0.41 0.05 0.01 0.01 0.02
-4.0: 0.67 0.40 0.04 0.01 0.01 0.02
-3.8: 0.78 0.48 0.04 0.01 0.01 0.02
-3.6: 0.86 0.54 0.04 0.01 0.01 0.02
-3.4: 0.84 0.54 0.04 0.02 0.01 0.02
-3.2: 0.85 0.55 0.03 0.02 0.01 0.02
-3.0: 0.83 0.56 0.02 0.02 0.01 0.02
-2.8: 0.75 0.51 0.02 0.02 0.00 0.02
-2.6: 0.79 0.54 0.02 0.02 0.00 0.02
-2.4: 0.91 0.65 0.02 0.02 0.00 0.02
-2.2: 0.95 0.70 0.01 0.02 0.00 0.01
-2.0: 0.69 0.52 0.01 0.01 0.00 0.01
-1.8: 0.57 0.44 0.01 0.01 0.00 0.00
-1.6: 0.11 0.08 0.00 0.00 0.00 0.00
-1.4: 0.01 0.00 0.00 0.00 0.00 0.00
-1.2: 0.30 0.04 0.01 0.22 0.00 0.00
-1.0: 0.42 0.06 0.01 0.31 0.00 0.00
-0.8: 0.14 0.02 0.00 0.10 0.00 0.00
-0.6: 0.24 0.04 0.01 0.17 0.00 0.00
-0.4: 0.06 0.01 0.00 0.05 0.00 0.00
-0.2: 0.09 0.01 0.02 0.05 0.00 0.00
0.0: 0.19 0.03 0.03 0.11 0.00 0.00
0.2: 0.01 0.00 0.00 0.01 0.00 0.00
0.6: 0.05 0.01 0.02 0.00 0.00 0.01
0.8: 0.52 0.08 0.25 0.01 0.01 0.12
1.0: 0.83 0.14 0.39 0.01 0.01 0.18
1.2: 0.83 0.15 0.39 0.01 0.01 0.18
1.4: 0.80 0.15 0.34 0.01 0.01 0.22
1.6: 0.90 0.14 0.30 0.01 0.01 0.37
1.8: 1.06 0.14 0.26 0.01 0.01 0.57
2.0: 1.07 0.14 0.25 0.00 0.01 0.59
2.2: 0.79 0.11 0.19 0.00 0.01 0.41
2.4: 0.61 0.10 0.16 0.00 0.01 0.28
2.6: 0.37 0.07 0.13 0.00 0.01 0.11
2.8: 0.55 0.12 0.24 0.00 0.03 0.08
3.0: 0.67 0.15 0.30 0.00 0.02 0.08
3.2: 0.82 0.20 0.37 0.00 0.02 0.10
3.4: 0.94 0.25 0.42 0.01 0.02 0.10
3.6: 1.20 0.34 0.52 0.01 0.01 0.13
3.8: 0.83 0.24 0.34 0.01 0.01 0.10
4.0: 0.10 0.03 0.04 0.00 0.00 0.01
5.8: 0.01 0.00 0.00 0.00 0.00 0.00
6.0: 0.04 0.00 0.00 0.00 0.01 0.00
6.2: 0.11 0.02 0.00 0.00 0.04 0.00
6.4: 0.37 0.06 0.02 0.00 0.17 0.00
6.6: 0.19 0.03 0.01 0.00 0.07 0.00
6.8: 0.06 0.01 0.00 0.00 0.01 0.00
7.0: 0.05 0.01 0.00 0.00 0.00 0.00
7.2: 0.11 0.01 0.00 0.00 0.00 0.00
7.4: 0.11 0.02 0.00 0.00 0.00 0.00
7.6: 0.09 0.01 0.00 0.00 0.00 0.00
7.8: 0.13 0.02 0.00 0.00 0.01 0.00
8.0: 0.21 0.03 0.00 0.00 0.03 0.00
8.2: 0.23 0.03 0.00 0.00 0.06 0.00
8.4: 0.42 0.06 0.01 0.00 0.14 0.01
8.6: 0.44 0.07 0.01 0.00 0.16 0.01
8.8: 0.35 0.06 0.01 0.00 0.11 0.01
9.0: 0.29 0.05 0.01 0.00 0.08 0.00
9.2: 0.23 0.03 0.00 0.00 0.04 0.00
9.4: 0.25 0.04 0.00 0.00 0.05 0.00
9.6: 0.32 0.05 0.01 0.00 0.08 0.01
9.8: 0.35 0.05 0.01 0.00 0.07 0.01
10.0: 0.28 0.04 0.01 0.00 0.03 0.00
10.2: 0.30 0.04 0.01 0.00 0.03 0.00
10.4: 0.29 0.04 0.01 0.00 0.02 0.00
10.6: 0.24 0.03 0.01 0.00 0.02 0.00
10.8: 0.24 0.03 0.01 0.00 0.02 0.00
11.0: 0.23 0.03 0.01 0.00 0.02 0.00
11.2: 0.34 0.04 0.01 0.00 0.05 0.00
11.4: 0.40 0.05 0.01 0.00 0.05 0.01
11.6: 0.41 0.06 0.01 0.00 0.05 0.00
11.8: 0.33 0.04 0.01 0.00 0.04 0.00
12.0: 0.32 0.04 0.01 0.00 0.04 0.00
12.2: 0.32 0.05 0.01 0.00 0.03 0.00

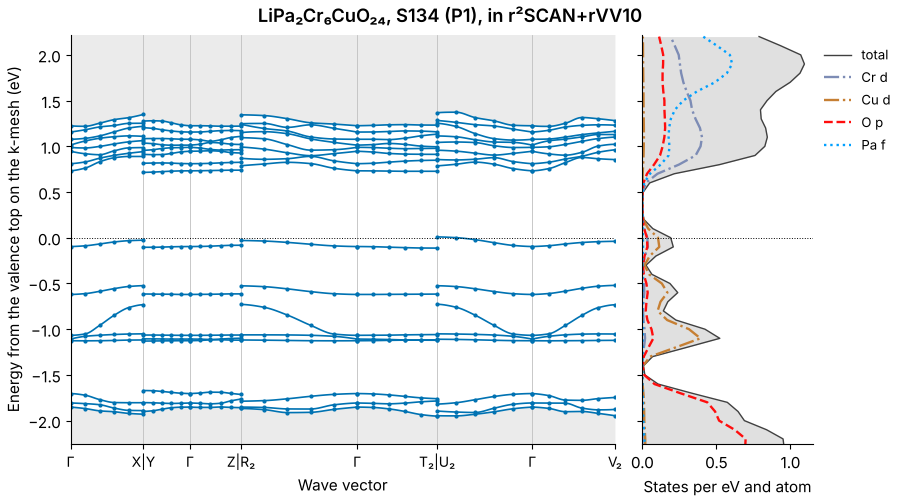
Bands and density of states of S134, in its cell of 34 atoms. The gap is 0.72 eV and indirect. The valence top lies at k = (0.50, 0.33, 0.00) in the calculated cell's axes with most weight on Cu d, and the conduction bottom at k = (0.00, 0.00, 0.33) in the calculated cell's axes with most on Cr d. Dots are calculated levels and lines join them in order of energy; only 16 bands round the valence top were kept, and any others lie in the grey areas.

S18, an ordered state of polymorph S20, has 34 atoms in the cell that was calculated.
Its relaxation, from the learned potential's structure, with the volume in Å³/atom, the pressure in GPa, the largest force in eV/Å and the energy in meV/atom above the last step's:
18.400 -4.20 0.935 +21.52
18.035 -3.88 0.937 +17.97
17.686 -2.66 0.699 +12.97
17.329 -1.53 0.452 +9.33
16.947 -0.67 0.411 +7.35
16.592 -0.13 0.500 +6.93
16.516 +0.17 0.456 +6.66
16.544 +0.06 0.305 +6.42
16.568 -0.05 0.176 +6.24
16.623 -0.02 0.190 +6.19
16.569 -0.17 0.362 +6.10
16.529 +0.08 0.150 +6.05
16.538 +0.01 0.103 +5.84
16.531 -0.35 0.270 +5.31
16.517 -0.76 0.482 +4.91
16.570 -0.69 0.360 +4.64
16.670 -0.89 0.443 +4.30
16.593 -0.37 0.548 +3.68
16.530 -0.30 0.443 +3.02
16.445 -0.13 0.469 +2.91
16.502 -0.08 0.368 +2.41
16.475 -0.56 0.613 +1.89
16.462 +0.30 0.561 +1.92
16.452 +0.06 0.326 +1.18
16.468 -0.54 0.501 +0.89
16.470 -0.14 0.281 +0.57
16.430 +0.09 0.252 +0.38
16.496 -0.44 0.298 +0.26
16.486 -0.09 0.157 +0.16
16.451 -0.07 0.173 +0.10
16.472 -0.13 0.127 +0.02
16.494 -0.21 0.096 -0.02
16.460 -0.10 0.112 -0.05
16.460 -0.15 0.113 +0.02
16.133 +0.05 0.188 +0.52
16.406 +0.04 0.020 0.00
Relaxed:
P1; a 8.984, b 9.034, c 9.350, α 117.5, β 90.0, γ 119.7
Li 0.226 0.499 0.701
Pa 0.004 0.032 0.042
Pa 0.479 0.010 0.514
Cr 0.590 0.521 0.880
Cr 0.117 0.876 0.311
Cr 0.336 0.952 0.862
Cr 0.840 0.273 0.368
Cr 0.894 0.267 0.854
Cr 0.419 0.519 0.364
Cu 0.713 0.449 0.165
O 0.872 0.091 0.237
O 0.289 0.771 0.882
O 0.165 0.984 0.875
O 0.630 0.154 0.388
O 0.734 0.118 0.668
O 0.230 0.338 0.193
O 0.119 0.950 0.174
O 0.567 0.309 0.729
O 0.494 0.744 0.388
O 0.886 0.116 0.921
O 0.784 0.724 0.900
O 0.251 0.074 0.499
O 0.519 0.152 0.006
O 0.851 0.398 0.286
O 0.570 0.471 0.336
O 0.082 0.376 0.826
O 0.426 0.525 0.828
O 0.225 0.764 0.275
O 0.918 0.746 0.318
O 0.596 0.527 0.055
O 0.861 0.430 0.992
O 0.363 0.519 0.526
O 0.356 0.893 0.665
O 0.990 0.418 0.546
Li has 5 O at 2.00–2.15 Å; Pa has 6 or 7 O at 2.13–2.41 Å; Cr has 4 O at 1.58–1.72 Å; Cu has 6 O at 2.02–2.10 Å.
By those neighbours, no two Li share an anion; no two Pa share an anion; no two Cr share an anion; no two Cu share an anion. All the bonds between cations and anions together form a three-dimensional network.

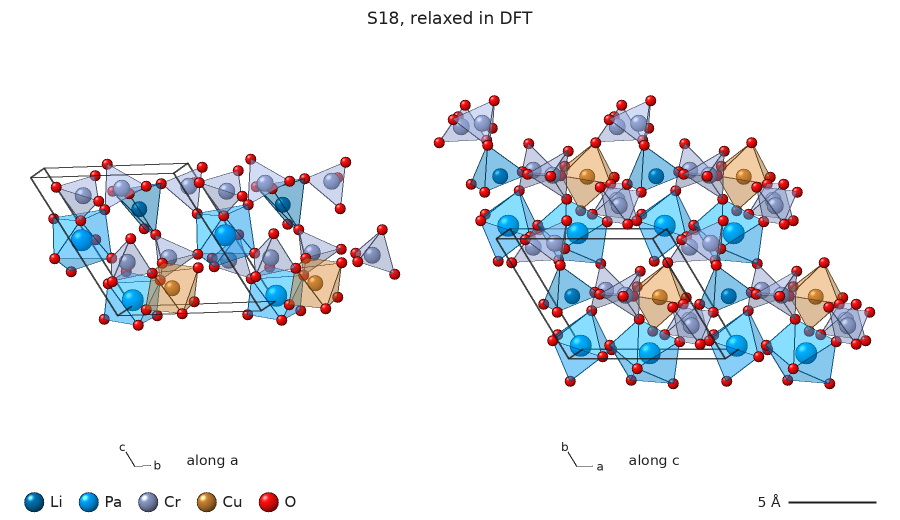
S18, relaxed in DFT, seen along a (left) and along c (right), with its conventional cell outlined. Polyhedra are drawn round Li, Pa, Cr and Cu.

Volume 16.41 Å³/atom. Energy +28.4 meV/atom above DFT's lowest, where the learned potential had +4.6 above its own lowest of these.
On the final k-mesh, 3×4×3, the largest force is 0.019 eV/Å.
The gap is 1.09 eV, and direct.
The valence top lies at k = (0.000, 0.000, 0.000) in the calculated cell's axes, and is 63% Cu d, 17% O p and 15% Cr d. Its inverse masses along x, y and z are 0.07, 0.12 and 0.08 per electron mass.
The conduction bottom lies at k = (0.000, 0.000, 0.000) in the calculated cell's axes, and is 63% Cr d, 18% O p and 13% Pa f. Its inverse masses along x, y and z are 0.08, 0.27 and 0.20 per electron mass.
The relaxation and the bands in r²SCAN+rVV10 took 6324 s on 16 CPU cores (Intel(R) Xeon(R) Processor), not counting earlier runs of it.
In our DFT code, on that code's own k-mesh, r²SCAN without rVV10 gives a gap of 1.08 eV and the hybrid with 16.2% exact exchange 2.01 eV. That share is 1/ε∞, with ε∞ = 6.17 from r²SCAN's linear response for S134, since this one's own ε∞ wasn't calculated. Adding the shift gives 2.02 eV.
The density of states per eV and atom, smeared by 0.1 eV, against the energy in eV from the valence top. An orbital's share counts only what lies in the atoms' spheres. Energies with no states are left out. Columns: total, O p, Cr d, Cu d, Pa d, Pa f.
-6.6: 0.19 0.10 0.05 0.00 0.01 0.00
-6.4: 0.59 0.32 0.13 0.00 0.06 0.00
-6.2: 0.51 0.28 0.11 0.00 0.05 0.00
-6.0: 0.55 0.28 0.14 0.00 0.02 0.00
-5.8: 1.00 0.51 0.28 0.02 0.01 0.00
-5.6: 1.02 0.51 0.27 0.03 0.01 0.00
-5.4: 1.08 0.53 0.28 0.02 0.01 0.01
-5.2: 1.33 0.65 0.35 0.01 0.01 0.02
-5.0: 1.46 0.71 0.39 0.01 0.01 0.03
-4.8: 1.12 0.55 0.29 0.01 0.01 0.02
-4.6: 0.67 0.37 0.11 0.01 0.01 0.01
-4.4: 0.67 0.39 0.07 0.01 0.01 0.02
-4.2: 0.66 0.39 0.04 0.01 0.01 0.02
-4.0: 0.78 0.47 0.04 0.01 0.01 0.02
-3.8: 0.91 0.55 0.04 0.02 0.01 0.03
-3.6: 0.91 0.56 0.04 0.01 0.01 0.03
-3.4: 0.84 0.53 0.03 0.01 0.01 0.02
-3.2: 0.79 0.51 0.02 0.01 0.01 0.02
-3.0: 0.67 0.44 0.02 0.01 0.01 0.02
-2.8: 0.73 0.49 0.02 0.02 0.01 0.02
-2.6: 0.93 0.63 0.02 0.03 0.01 0.02
-2.4: 1.00 0.70 0.02 0.02 0.01 0.02
-2.2: 1.07 0.78 0.01 0.02 0.00 0.02
-2.0: 1.14 0.84 0.01 0.02 0.00 0.01
-1.8: 0.52 0.39 0.01 0.01 0.00 0.00
-1.6: 0.04 0.03 0.00 0.00 0.00 0.00
-1.2: 0.04 0.01 0.00 0.03 0.00 0.00
-1.0: 0.62 0.08 0.02 0.47 0.00 0.00
-0.8: 0.23 0.03 0.01 0.17 0.00 0.00
-0.2: 0.18 0.03 0.03 0.11 0.00 0.00
0.0: 0.38 0.06 0.06 0.23 0.00 0.01
0.2: 0.02 0.00 0.00 0.01 0.00 0.00
1.0: 0.22 0.04 0.12 0.00 0.00 0.03
1.2: 0.92 0.17 0.49 0.01 0.01 0.13
1.4: 1.02 0.21 0.53 0.02 0.01 0.13
1.6: 0.91 0.20 0.46 0.02 0.01 0.11
1.8: 0.51 0.10 0.22 0.01 0.00 0.12
2.0: 0.58 0.04 0.08 0.00 0.00 0.42
2.2: 0.78 0.09 0.19 0.00 0.00 0.42
2.4: 0.97 0.13 0.27 0.00 0.01 0.46
2.6: 0.98 0.14 0.26 0.00 0.01 0.47
2.8: 0.66 0.10 0.19 0.00 0.01 0.30
3.0: 0.58 0.11 0.21 0.00 0.01 0.17
3.2: 0.59 0.13 0.25 0.00 0.01 0.10
3.4: 0.72 0.17 0.32 0.00 0.01 0.08
3.6: 0.89 0.23 0.39 0.00 0.01 0.09

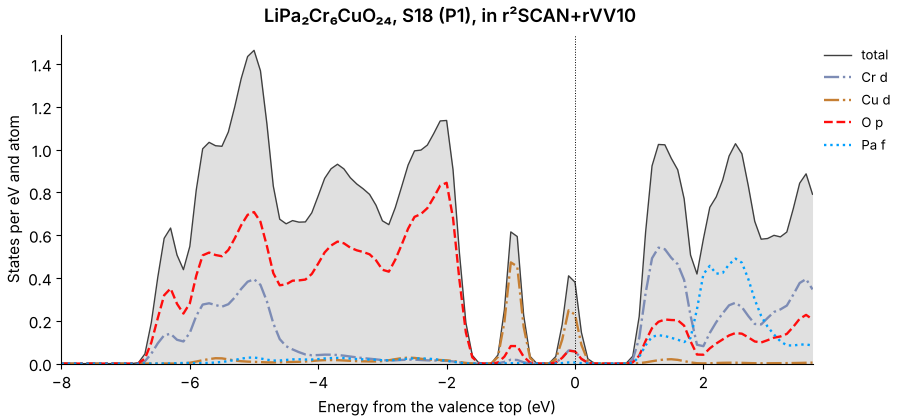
Density of states of S18, smeared by 0.1 eV. The gap on the k-mesh is 1.09 eV. The valence top has most weight on Cu d, and the conduction bottom on Cr d. No bands along a path were calculated for this cell of 34 atoms.

S20, an ordered state, has 34 atoms in the cell that was calculated.
The relaxation didn't finish. Its last structure:
P1; a 8.976, b 9.102, c 9.157, α 62.7, β 62.4, γ 62.4
Li 0.230 0.212 0.295
Pa 0.975 0.045 0.998
Pa 0.471 0.516 0.521
Cr 0.068 0.890 0.400
Cr 0.251 0.320 0.878
Cr 0.373 0.857 0.692
Cr 0.559 0.355 0.171
Cr 0.652 0.822 0.090
Cr 0.902 0.380 0.582
Cu 0.757 0.722 0.741
O 0.781 0.268 0.088
O 0.531 0.882 0.707
O 0.197 0.857 0.876
O 0.508 0.374 0.369
O 0.618 0.679 0.293
O 0.939 0.192 0.748
O 0.172 0.166 0.915
O 0.260 0.729 0.412
O 0.753 0.381 0.521
O 0.785 0.928 0.058
O 0.005 0.891 0.250
O 0.183 0.500 0.730
O 0.314 0.008 0.532
O 0.467 0.227 0.198
O 0.083 0.383 0.425
O 0.749 0.713 0.954
O 0.917 0.860 0.585
O 0.467 0.277 0.774
O 0.198 0.357 0.052
O 0.090 0.074 0.345
O 0.468 0.955 0.068
O 0.829 0.543 0.651
O 0.446 0.660 0.662
O 0.492 0.539 0.042
Li has 5 O at 1.94–2.29 Å; Pa has 6 or 7 O at 2.11–2.42 Å; Cr has 4 O at 1.57–1.72 Å; Cu has 4 O at 1.87–1.95 Å.
By those neighbours, no two Li share an anion; no two Pa share an anion; no two Cr share an anion; no two Cu share an anion. All the bonds between cations and anions together form a three-dimensional network.
Volume 16.43 Å³/atom. Energy +34.5 meV/atom above DFT's lowest, where the learned potential had +4.7 above its own lowest of these.
On the final k-mesh, 3×3×3, the largest force is 0.035 eV/Å.
The gap is 1.20 eV, and the smallest direct one 1.21 eV.
The valence top lies at k = (0.333, 0.000, 0.000) in the calculated cell's axes, and is 66% Cu d, 20% O p and 10% Cr d. Its inverse masses along x, y and z are 0.05, 0.13 and 0.08 per electron mass.
The conduction bottom lies at k = (0.000, 0.000, 0.000) in the calculated cell's axes, and is 62% Cr d, 17% O p and 15% Pa f. Its inverse masses along x, y and z are 0.07, 0.25 and 0.04 per electron mass.
The relaxation and the bands in r²SCAN+rVV10 took 22698 s on 16 CPU cores (AMD EPYC).
In our DFT code, on that code's own k-mesh, r²SCAN without rVV10 gives a gap of 1.19 eV and the hybrid with 16.2% exact exchange 2.22 eV. That share is 1/ε∞, with ε∞ = 6.17 from r²SCAN's linear response for S134, since this one's own ε∞ wasn't calculated. Adding the shift gives 2.23 eV.

S22, an ordered state, has 34 atoms in the cell that was calculated.
Relaxed:
P1; a 8.883, b 8.911, c 9.481, α 89.8, β 62.7, γ 60.6
Li 0.554 0.711 0.162
Pa 0.963 0.004 0.048
Pa 0.987 0.475 0.518
Cr 0.470 0.589 0.882
Cr 0.120 0.120 0.306
Cr 0.048 0.328 0.854
Cr 0.728 0.848 0.373
Cr 0.738 0.896 0.845
Cr 0.485 0.412 0.370
Cu 0.513 0.223 0.688
O 0.923 0.865 0.239
O 0.242 0.265 0.868
O 0.986 0.174 0.887
O 0.833 0.640 0.404
O 0.887 0.724 0.673
O 0.652 0.217 0.210
O 0.045 0.130 0.171
O 0.691 0.554 0.729
O 0.255 0.496 0.397
O 0.880 0.885 0.925
O 0.274 0.790 0.900
O 0.921 0.248 0.491
O 0.864 0.521 0.981
O 0.602 0.863 0.292
O 0.550 0.551 0.325
O 0.657 0.079 0.794
O 0.445 0.433 0.840
O 0.232 0.231 0.277
O 0.251 0.921 0.309
O 0.469 0.592 0.051
O 0.555 0.884 0.977
O 0.489 0.363 0.533
O 0.116 0.334 0.654
O 0.585 0.006 0.544
Li has 6 O at 2.07–2.33 Å; Pa has 6 or 7 O at 2.12–2.41 Å; Cr has 4 O at 1.58–1.72 Å; Cu has 5 O at 1.94–2.05 Å.
By those neighbours, no two Li share an anion; no two Pa share an anion; no two Cr share an anion; no two Cu share an anion. All the bonds between cations and anions together form a three-dimensional network.
Volume 16.38 Å³/atom. Energy +32.6 meV/atom above DFT's lowest, where the learned potential had +4.8 above its own lowest of these.
On the final k-mesh, 3×3×3, the largest force is 0.033 eV/Å.
The gap is 0.96 eV, and direct to within 0.005 eV.
The valence top lies at k = (0.000, 0.333, 0.000) in the calculated cell's axes, and is 64% Cu d, 16% Cr d and 15% O p. Its inverse masses along x, y and z are 0.13, 0.04 and 0.11 per electron mass.
The conduction bottom lies at k = (0.333, -0.333, 0.333) in the calculated cell's axes, and is 62% Cr d, 18% O p and 14% Pa f. Its inverse masses along x, y and z are 0.13, 0.09 and 0.17 per electron mass.
The relaxation and the bands in r²SCAN+rVV10 took 21490 s on 16 CPU cores (AMD EPYC).
In our DFT code, on that code's own k-mesh, r²SCAN without rVV10 gives a gap of 0.95 eV and the hybrid with 16.2% exact exchange 1.90 eV. That share is 1/ε∞, with ε∞ = 6.17 from r²SCAN's linear response for S134, since this one's own ε∞ wasn't calculated. Adding the shift gives 1.90 eV.

S30, an ordered state, has 34 atoms in the cell that was calculated.
Relaxed:
P1; a 8.752, b 8.808, c 10.081, α 89.2, β 64.8, γ 60.5
Li 0.401 0.299 0.919
Pa 0.000 0.012 0.994
Pa 0.002 0.509 0.493
Cr 0.476 0.126 0.194
Cr 0.523 0.883 0.801
Cr 0.796 0.403 0.281
Cr 0.809 0.311 0.790
Cr 0.075 0.599 0.827
Cr 0.193 0.703 0.196
Cu 0.626 0.690 0.071
O 0.097 0.682 0.376
O 0.009 0.817 0.859
O 0.973 0.212 0.135
O 0.905 0.341 0.613
O 0.006 0.848 0.158
O 0.065 0.548 0.670
O 0.303 0.271 0.368
O 0.324 0.857 0.874
O 0.699 0.741 0.626
O 0.675 0.151 0.117
O 0.998 0.169 0.826
O 0.919 0.477 0.328
O 0.923 0.573 0.972
O 0.334 0.778 0.171
O 0.646 0.553 0.230
O 0.671 0.500 0.913
O 0.316 0.512 0.082
O 0.295 0.472 0.805
O 0.681 0.226 0.806
O 0.672 0.356 0.421
O 0.443 0.087 0.795
O 0.371 0.175 0.091
O 0.623 0.833 0.910
O 0.551 0.922 0.205
Li has 5 O at 1.95–2.11 Å; Pa has 6 O at 2.13–2.18 Å; Cr has 4 O at 1.57–1.72 Å; Cu has 6 O at 1.99–2.10 Å.
By those neighbours, no two Li share an anion; no two Pa share an anion; no two Cr share an anion; no two Cu share an anion. All the bonds between cations and anions together form a three-dimensional network.
Volume 17.43 Å³/atom. Energy +35.0 meV/atom above DFT's lowest, where the learned potential had +5.3 above its own lowest of these.
On the final k-mesh, 3×4×3, the largest force is 0.039 eV/Å.
The gap is 1.02 eV, and the smallest direct one 1.02 eV.
The valence top lies at k = (0.000, 0.500, 0.000) in the calculated cell's axes, and is 62% Cu d, 18% O p and 16% Cr d. Its inverse masses along x, y and z are 0.15, 0.03 and 0.04 per electron mass.
The conduction bottom lies at k = (0.333, 0.000, 0.000) in the calculated cell's axes, and is 63% Cr d, 18% O p and 15% Pa f. Its inverse masses along x, y and z are 0.03, 0.10 and 0.31 per electron mass.
The relaxation and the bands in r²SCAN+rVV10 took 25154 s on 16 CPU cores (Intel(R) Xeon(R) Processor).
In our DFT code, on that code's own k-mesh, r²SCAN without rVV10 gives a gap of 1.01 eV and the hybrid with 16.2% exact exchange 1.93 eV. That share is 1/ε∞, with ε∞ = 6.17 from r²SCAN's linear response for S134, since this one's own ε∞ wasn't calculated. Adding the shift gives 1.94 eV.

S32, an ordered state of polymorph S22, has 34 atoms in the cell that was calculated.
Relaxed:
P1; a 8.911, b 8.916, c 9.262, α 117.6, β 90.2, γ 119.7
Li 0.117 0.075 0.018
Pa 0.773 0.495 0.223
Pa 0.264 0.494 0.744
Cr 0.921 0.209 0.320
Cr 0.448 0.032 0.839
Cr 0.999 0.637 0.000
Cr 0.408 0.592 0.172
Cr 0.938 0.971 0.651
Cr 0.515 0.321 0.496
Cu 0.634 0.056 0.531
O 0.422 0.770 0.346
O 0.046 0.621 0.165
O 0.119 0.867 0.047
O 0.939 0.073 0.144
O 0.771 0.993 0.631
O 0.329 0.107 0.411
O 0.393 0.630 0.008
O 0.360 0.788 0.784
O 0.137 0.194 0.711
O 0.112 0.340 0.484
O 0.490 0.500 0.655
O 0.029 0.484 0.824
O 0.751 0.057 0.354
O 0.669 0.315 0.578
O 0.477 0.051 0.676
O 0.233 0.378 0.125
O 0.318 0.101 0.911
O 0.936 0.914 0.790
O 0.891 0.380 0.315
O 0.921 0.785 0.461
O 0.651 0.194 0.996
O 0.593 0.590 0.198
O 0.788 0.555 0.982
O 0.575 0.377 0.343
Li has 5 O at 1.98–2.02 Å; Pa has 6 or 7 O at 2.14–2.52 Å; Cr has 4 O at 1.57–1.72 Å; Cu has 5 O at 1.95–2.04 Å.
By those neighbours, no two Li share an anion; no two Pa share an anion; no two Cr share an anion; no two Cu share an anion. All the bonds between cations and anions together form a three-dimensional network.
Volume 15.86 Å³/atom. Energy +32.3 meV/atom above DFT's lowest, where the learned potential had +5.3 above its own lowest of these.
On the final k-mesh, 3×4×3, the largest force is 0.021 eV/Å.
The gap is 0.96 eV, and the smallest direct one 0.97 eV.
The valence top lies at k = (-0.333, 0.250, 0.000) in the calculated cell's axes, and is 58% Cu d, 19% O p and 18% Cr d. Its inverse masses along x, y and z are 0.08, 0.13 and 0.09 per electron mass.
The conduction bottom lies at k = (0.000, 0.500, 0.000) in the calculated cell's axes, and is 62% Cr d, 17% O p and 16% Pa f. Its inverse masses along x, y and z are 0.08, 0.17 and 0.27 per electron mass.
The relaxation and the bands in r²SCAN+rVV10 took 6245 s on 16 CPU cores (Intel(R) Xeon(R) Processor), not counting earlier runs of it.
In our DFT code, on that code's own k-mesh, r²SCAN without rVV10 gives a gap of 0.95 eV and the hybrid with 16.2% exact exchange 1.83 eV. That share is 1/ε∞, with ε∞ = 6.17 from r²SCAN's linear response for S134, since this one's own ε∞ wasn't calculated. Adding the shift gives 1.84 eV.

S35, an ordered state, has 34 atoms in the cell that was calculated.
The relaxation didn't finish. Its last structure:
P1; a 8.583, b 9.081, c 9.455, α 92.0, β 116.9, γ 118.2
Li 0.993 0.943 0.021
Pa 0.506 0.224 0.743
Pa 0.495 0.720 0.257
Cr 0.055 0.326 0.952
Cr 0.258 0.839 0.890
Cr 0.313 0.979 0.393
Cr 0.995 0.163 0.450
Cr 0.561 0.643 0.667
Cr 0.674 0.425 0.181
Cu 0.053 0.519 0.553
O 0.908 0.266 0.501
O 0.464 0.194 0.476
O 0.085 0.918 0.243
O 0.092 0.177 0.010
O 0.326 0.568 0.619
O 0.918 0.528 0.329
O 0.808 0.943 0.365
O 0.049 0.232 0.318
O 0.171 0.496 0.123
O 0.423 0.789 0.028
O 0.577 0.549 0.198
O 0.418 0.893 0.332
O 0.160 0.400 0.850
O 0.550 0.242 0.201
O 0.094 0.682 0.713
O 0.578 0.684 0.499
O 0.129 0.858 0.961
O 0.716 0.819 0.823
O 0.792 0.242 0.830
O 0.617 0.492 0.714
O 0.399 0.029 0.865
O 0.212 0.194 0.625
O 0.307 0.928 0.556
O 0.646 0.393 0.992
Li has 4 O at 1.91–1.95 Å; Pa has 6 or 7 O at 2.12–2.43 Å; Cr has 4 O at 1.57–1.72 Å; Cu has 4 O at 1.87–1.94 Å.
By those neighbours, no two Li share an anion; no two Pa share an anion; no two Cr share an anion; no two Cu share an anion. All the bonds between cations and anions together form a three-dimensional network.
Volume 16.16 Å³/atom. Energy +36.6 meV/atom above DFT's lowest, where the learned potential had +5.6 above its own lowest of these.
On the final k-mesh, 3×3×3, the largest force is 0.039 eV/Å.
The gap is 1.16 eV, and the smallest direct one 1.18 eV.
The valence top lies at k = (0.000, 0.333, 0.000) in the calculated cell's axes, and is 65% Cu d, 20% O p and 11% Cr d. Its inverse masses along x, y and z are 0.09, 0.04 and 0.04 per electron mass.
The conduction bottom lies at k = (0.333, -0.333, 0.333) in the calculated cell's axes, and is 62% Cr d, 19% O p and 14% Pa f. Its inverse masses along x, y and z are 0.18, -0.03 and 0.10 per electron mass.
The relaxation and the bands in r²SCAN+rVV10 took 21950 s on 16 CPU cores (Intel(R) Xeon(R) Processor).
In our DFT code, on that code's own k-mesh, r²SCAN without rVV10 gives a gap of 1.14 eV and the hybrid with 16.2% exact exchange 2.17 eV. That share is 1/ε∞, with ε∞ = 6.17 from r²SCAN's linear response for S134, since this one's own ε∞ wasn't calculated. Adding the shift gives 2.19 eV.

S38, an ordered state, has 34 atoms in the cell that was calculated.
Relaxed:
P1; a 9.080, b 9.098, c 9.192, α 90.7, β 117.7, γ 119.6
Li 0.531 0.786 0.312
Pa 0.983 0.003 0.991
Pa 0.976 0.488 0.476
Cr 0.485 0.404 0.132
Cr 0.047 0.923 0.635
Cr 0.046 0.636 0.117
Cr 0.715 0.152 0.632
Cr 0.820 0.068 0.200
Cr 0.483 0.603 0.648
Cu 0.529 0.297 0.799
O 0.866 0.097 0.772
O 0.215 0.626 0.118
O 0.091 0.839 0.111
O 0.867 0.363 0.632
O 0.949 0.979 0.230
O 0.697 0.757 0.841
O 0.080 0.952 0.833
O 0.664 0.375 0.274
O 0.284 0.565 0.654
O 0.814 0.124 0.030
O 0.267 0.259 0.123
O 0.034 0.733 0.584
O 0.825 0.480 0.955
O 0.577 0.151 0.695
O 0.476 0.425 0.624
O 0.599 0.927 0.155
O 0.553 0.602 0.198
O 0.235 0.093 0.645
O 0.845 0.903 0.496
O 0.457 0.368 0.945
O 0.943 0.251 0.367
O 0.482 0.677 0.492
O 0.057 0.610 0.305
O 0.575 0.014 0.443
Li has 6 O at 2.05–2.14 Å; Pa has 6 or 7 O at 2.12–2.41 Å; Cr has 4 O at 1.58–1.72 Å; Cu has 5 O at 1.95–2.02 Å.
By those neighbours, no two Li share an anion; no two Pa share an anion; no two Cr share an anion; no two Cu share an anion. All the bonds between cations and anions together form a three-dimensional network.
Volume 16.30 Å³/atom. Energy +32.1 meV/atom above DFT's lowest, where the learned potential had +5.8 above its own lowest of these.
On the final k-mesh, 4×3×3, the largest force is 0.036 eV/Å.
The gap is 0.93 eV, and the smallest direct one 0.94 eV.
The valence top lies at k = (0.500, 0.333, 0.000) in the calculated cell's axes, and is 63% Cu d, 17% Cr d and 14% O p. Its inverse masses along x, y and z are 0.06, 0.00 and 0.07 per electron mass.
The conduction bottom lies at k = (0.500, 0.000, 0.333) in the calculated cell's axes, and is 65% Cr d, 17% O p, 10% Pa f and 3% Pa d. Its inverse masses along x, y and z are 0.32, 0.16 and 0.08 per electron mass.
The relaxation and the bands in r²SCAN+rVV10 took 13556 s on 16 CPU cores (Intel(R) Xeon(R) Processor), not counting earlier runs of it.
In our DFT code, on that code's own k-mesh, r²SCAN without rVV10 gives a gap of 0.94 eV and the hybrid with 16.2% exact exchange 1.87 eV. That share is 1/ε∞, with ε∞ = 6.17 from r²SCAN's linear response for S134, since this one's own ε∞ wasn't calculated. Adding the shift gives 1.86 eV.

S41, an ordered state, has 34 atoms in the cell that was calculated.
Its relaxation, from the learned potential's structure, with the volume in Å³/atom, the pressure in GPa, the largest force in eV/Å and the energy in meV/atom above the last step's:
18.225 -4.16 0.985 +15.62
17.897 -3.89 1.012 +12.55
17.496 -2.58 0.753 +7.09
17.240 -1.38 0.497 +3.78
17.028 -0.73 0.537 +2.34
16.712 +0.17 0.272 +1.61
16.543 -0.28 0.453 +0.90
16.439 -0.29 0.208 +0.72
16.452 -0.06 0.188 +0.34
16.330 -0.33 0.264 +0.33
16.240 -0.05 0.225 +0.26
16.224 +0.14 0.187 +0.19
16.260 +0.09 0.118 +0.11
16.194 -0.22 0.245 +0.14
16.255 +0.07 0.136 +0.06
16.238 -0.17 0.174 +0.08
16.227 -0.04 0.047 +0.03
16.169 -0.03 0.168 +0.04
16.207 -0.01 0.032 0.00
Relaxed:
P1; a 9.043, b 9.075, c 9.226, α 61.2, β 61.1, γ 61.6
Li 0.730 0.723 0.755
Pa 0.018 0.000 0.998
Pa 0.508 0.536 0.494
Cr 0.575 0.902 0.299
Cr 0.083 0.862 0.417
Cr 0.352 0.591 0.931
Cr 0.855 0.425 0.102
Cr 0.924 0.346 0.602
Cr 0.422 0.115 0.830
Cu 0.219 0.238 0.234
O 0.906 0.242 0.056
O 0.403 0.527 0.764
O 0.148 0.751 0.950
O 0.654 0.451 0.262
O 0.764 0.388 0.527
O 0.266 0.056 0.837
O 0.112 0.862 0.220
O 0.514 0.800 0.241
O 0.458 0.284 0.637
O 0.940 0.147 0.767
O 0.772 0.936 0.158
O 0.231 0.675 0.505
O 0.343 0.425 0.107
O 0.849 0.595 0.932
O 0.599 0.953 0.830
O 0.109 0.337 0.444
O 0.424 0.084 0.323
O 0.885 0.864 0.541
O 0.111 0.038 0.388
O 0.588 0.752 0.491
O 0.871 0.500 0.670
O 0.351 0.175 0.996
O 0.500 0.666 0.890
O 0.005 0.399 0.167
Li has 5 O at 1.96–2.12 Å; Pa has 6 or 7 O at 2.15–2.41 Å; Cr has 4 O at 1.58–1.71 Å; Cu has 6 O at 1.97–2.14 Å.
By those neighbours, no two Li share an anion; no two Pa share an anion; no two Cr share an anion; no two Cu share an anion. All the bonds between cations and anions together form a three-dimensional network.

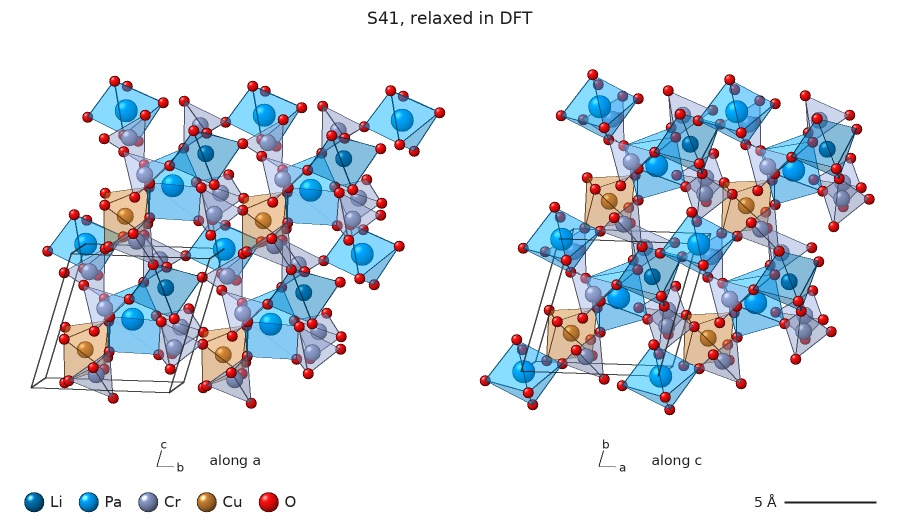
S41, relaxed in DFT, seen along a (left) and along c (right), with its conventional cell outlined. Polyhedra are drawn round Li, Pa, Cr and Cu.

Volume 16.21 Å³/atom. Energy +30.3 meV/atom above DFT's lowest, where the learned potential had +5.8 above its own lowest of these.
On the final k-mesh, 3×3×3, the largest force is 0.030 eV/Å.
The gap is 0.98 eV, and direct.
The valence top lies at k = (0.000, 0.000, 0.000) in the calculated cell's axes, and is 62% Cu d, 17% O p and 17% Cr d. Its inverse masses along x, y and z are 0.20, 0.12 and 0.09 per electron mass.
The conduction bottom lies at k = (0.000, 0.000, 0.000) in the calculated cell's axes, and is 62% Cr d, 16% O p and 16% Pa f. Its inverse masses along x, y and z are 0.33, 0.36 and 0.08 per electron mass.
The relaxation and the bands in r²SCAN+rVV10 took 24179 s on 16 CPU cores (Intel(R) Xeon(R) Processor).
In our DFT code, on that code's own k-mesh, r²SCAN without rVV10 gives a gap of 0.97 eV and the hybrid with 16.2% exact exchange 1.89 eV. That share is 1/ε∞, with ε∞ = 6.17 from r²SCAN's linear response for S134, since this one's own ε∞ wasn't calculated. Adding the shift gives 1.90 eV.
The density of states per eV and atom, smeared by 0.1 eV, against the energy in eV from the valence top. An orbital's share counts only what lies in the atoms' spheres. Energies with no states are left out. Columns: total, O p, Cr d, Cu d, Pa d, Pa f.
-6.8: 0.06 0.03 0.01 0.00 0.00 0.00
-6.6: 0.32 0.17 0.08 0.00 0.01 0.00
-6.4: 0.59 0.32 0.13 0.00 0.06 0.00
-6.2: 0.49 0.27 0.11 0.00 0.05 0.00
-6.0: 0.70 0.36 0.19 0.01 0.01 0.00
-5.8: 1.11 0.56 0.30 0.02 0.01 0.00
-5.6: 0.90 0.45 0.24 0.02 0.01 0.01
-5.4: 1.11 0.54 0.28 0.02 0.01 0.01
-5.2: 1.41 0.68 0.38 0.01 0.01 0.02
-5.0: 1.38 0.67 0.38 0.01 0.01 0.03
-4.8: 0.93 0.47 0.22 0.00 0.01 0.02
-4.6: 0.76 0.41 0.12 0.01 0.01 0.02
-4.4: 0.66 0.39 0.06 0.01 0.01 0.02
-4.2: 0.67 0.40 0.04 0.01 0.01 0.02
-4.0: 0.82 0.49 0.04 0.01 0.01 0.02
-3.8: 0.86 0.52 0.04 0.02 0.01 0.02
-3.6: 0.88 0.54 0.03 0.01 0.01 0.03
-3.4: 0.84 0.54 0.03 0.01 0.01 0.02
-3.2: 0.82 0.54 0.02 0.01 0.01 0.02
-3.0: 0.69 0.46 0.02 0.01 0.01 0.02
-2.8: 0.82 0.55 0.02 0.02 0.01 0.02
-2.6: 0.91 0.62 0.02 0.02 0.01 0.02
-2.4: 0.97 0.68 0.02 0.02 0.01 0.02
-2.2: 1.02 0.75 0.01 0.02 0.00 0.02
-2.0: 1.07 0.80 0.01 0.01 0.00 0.01
-1.8: 0.37 0.28 0.00 0.00 0.00 0.00
-1.6: 0.01 0.01 0.00 0.00 0.00 0.00
-1.2: 0.08 0.01 0.00 0.07 0.00 0.00
-1.0: 0.65 0.08 0.02 0.50 0.00 0.00
-0.8: 0.15 0.02 0.00 0.11 0.00 0.00
-0.4: 0.04 0.01 0.01 0.03 0.00 0.00
-0.2: 0.29 0.04 0.04 0.19 0.00 0.00
0.0: 0.24 0.04 0.04 0.14 0.00 0.00
0.2: 0.02 0.00 0.00 0.01 0.00 0.00
0.8: 0.02 0.00 0.01 0.00 0.00 0.00
1.0: 0.44 0.07 0.24 0.00 0.01 0.06
1.2: 0.97 0.18 0.51 0.01 0.01 0.14
1.4: 0.97 0.20 0.51 0.02 0.01 0.12
1.6: 0.80 0.19 0.41 0.01 0.01 0.10
1.8: 0.69 0.10 0.21 0.01 0.00 0.30
2.0: 0.55 0.05 0.11 0.00 0.00 0.35
2.2: 0.86 0.11 0.22 0.00 0.01 0.45
2.4: 1.03 0.14 0.27 0.00 0.01 0.51
2.6: 0.82 0.12 0.21 0.00 0.01 0.41
2.8: 0.49 0.08 0.14 0.00 0.01 0.21
3.0: 0.59 0.12 0.23 0.00 0.01 0.14
3.2: 0.68 0.15 0.30 0.00 0.01 0.10
3.4: 0.91 0.23 0.41 0.00 0.01 0.09
3.6: 0.78 0.20 0.34 0.00 0.01 0.09

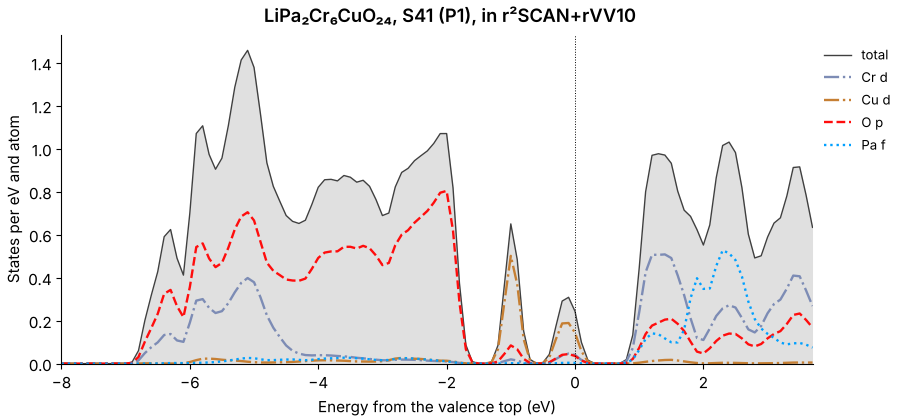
Density of states of S41, smeared by 0.1 eV. The gap on the k-mesh is 0.98 eV. The valence top has most weight on Cu d, and the conduction bottom on Cr d. No bands along a path were calculated for this cell of 34 atoms.

S46, an ordered state of polymorph S30, has 34 atoms in the cell that was calculated.
Relaxed:
P1; a 8.866, b 8.889, c 10.114, α 114.7, β 90.8, γ 119.9
Li 0.677 0.367 0.072
Pa 0.980 0.987 0.982
Pa 0.479 0.985 0.482
Cr 0.323 0.911 0.817
Cr 0.790 0.184 0.272
Cr 0.870 0.170 0.773
Cr 0.381 0.507 0.181
Cr 0.097 0.791 0.179
Cr 0.586 0.467 0.792
Cu 0.291 0.585 0.911
O 0.547 0.287 0.616
O 0.132 0.977 0.145
O 0.833 0.985 0.807
O 0.406 0.681 0.355
O 0.807 0.663 0.861
O 0.219 0.890 0.359
O 0.379 0.922 0.659
O 0.958 0.298 0.410
O 0.595 0.060 0.317
O 0.168 0.970 0.851
O 0.158 0.307 0.102
O 0.740 0.074 0.597
O 0.160 0.663 0.059
O 0.457 0.544 0.788
O 0.081 0.303 0.785
O 0.432 0.607 0.074
O 0.543 0.371 0.900
O 0.888 0.654 0.161
O 0.508 0.433 0.191
O 0.820 0.305 0.898
O 0.790 0.339 0.232
O 0.498 0.062 0.959
O 0.802 0.011 0.118
O 0.240 0.691 0.793
Li has 6 O at 2.02–2.22 Å; Pa has 6 O at 2.14–2.18 Å; Cr has 4 O at 1.57–1.72 Å; Cu has 5 O at 1.93–2.01 Å.
By those neighbours, no two Li share an anion; no two Pa share an anion; no two Cr share an anion; no two Cu share an anion. All the bonds between cations and anions together form a three-dimensional network.
Volume 17.71 Å³/atom. Energy +38.9 meV/atom above DFT's lowest, where the learned potential had +6.0 above its own lowest of these.
On the final k-mesh, 3×4×3, the largest force is 0.033 eV/Å.
The gap is 0.95 eV, and direct.
The valence top lies at k = (0.333, 0.000, 0.000) in the calculated cell's axes, and is 62% Cu d, 17% Cr d and 17% O p. Its inverse masses along x, y and z are 0.04, 0.09 and 0.02 per electron mass.
The conduction bottom lies at k = (0.333, 0.000, 0.000) in the calculated cell's axes, and is 62% Cr d, 18% O p and 15% Pa f. Its inverse masses along x, y and z are 0.07, 0.13 and 0.34 per electron mass.
The relaxation and the bands in r²SCAN+rVV10 took 17352 s on 16 CPU cores (AMD EPYC).
In our DFT code, on that code's own k-mesh, r²SCAN without rVV10 gives a gap of 0.94 eV and the hybrid with 16.2% exact exchange 1.90 eV. That share is 1/ε∞, with ε∞ = 6.17 from r²SCAN's linear response for S134, since this one's own ε∞ wasn't calculated. Adding the shift gives 1.91 eV.

S50, an ordered state, has 34 atoms in the cell that was calculated.
Its relaxation, from the learned potential's structure, with the volume in Å³/atom, the pressure in GPa, the largest force in eV/Å and the energy in meV/atom above the last step's:
19.306 -4.00 0.996 +33.98
18.949 -3.43 0.988 +30.65
18.639 -1.94 0.629 +25.64
18.417 -1.02 0.305 +23.28
18.187 -0.55 0.234 +22.03
17.996 -0.42 0.294 +21.06
17.806 -0.45 0.383 +20.16
17.617 -0.44 0.436 +19.35
17.424 -0.49 0.569 +18.51
17.227 -0.49 0.543 +17.67
17.020 -0.43 0.682 +16.81
16.784 -0.43 0.669 +15.69
16.557 -0.34 0.582 +14.72
16.306 -0.10 0.606 +13.47
16.037 +0.20 0.586 +12.21
16.037 +0.37 0.593 +12.24
16.359 -0.12 0.579 +12.80
15.957 -0.12 0.460 +8.79
15.745 -0.53 0.546 +6.90
15.542 -0.32 0.428 +5.81
15.398 +0.05 0.896 +7.03
15.344 +0.16 0.535 +6.10
15.302 -0.24 0.469 +5.20
15.076 +0.09 1.201 +6.36
15.204 +0.69 0.500 +5.48
15.099 -0.26 0.662 +4.95
14.898 +0.30 0.623 +5.48
14.918 +0.37 0.475 +4.93
14.778 +0.32 0.430 +4.34
14.563 -0.33 0.328 +4.04
14.355 -0.16 1.041 +3.55
14.304 +0.16 0.597 +2.81
14.323 +0.17 0.556 +2.81
14.129 +0.13 0.473 +1.89
14.200 +0.40 0.401 +2.15
14.164 -0.50 0.741 +2.02
14.185 +0.30 0.543 +1.73
14.046 +0.03 0.529 +2.08
14.136 -0.19 0.715 +2.02
14.111 +0.07 0.383 +1.43
13.998 -0.04 0.414 +1.60
14.200 -0.08 0.515 +1.25
14.051 +0.26 0.349 +0.99
14.007 -0.12 0.489 +1.25
14.118 -0.10 0.317 +0.94
14.071 +0.01 0.396 +1.00
14.048 -0.08 0.382 +0.84
14.048 -0.08 0.381 +0.85
13.769 +0.34 0.383 +1.31
14.026 -0.05 0.182 +0.33
14.069 -0.09 0.145 +0.26
14.029 -0.01 0.076 +0.09
14.003 -0.09 0.077 +0.04
13.968 +0.01 0.037 0.00
Relaxed:
P1; a 7.453, b 8.231, c 8.642, α 74.3, β 74.1, γ 72.1
Li 0.995 0.007 0.948
Pa 0.753 0.738 0.729
Pa 0.249 0.246 0.256
Cr 0.756 0.080 0.347
Cr 0.249 0.818 0.544
Cr 0.926 0.360 0.659
Cr 0.845 0.579 0.151
Cr 0.345 0.676 0.049
Cr 0.414 0.161 0.832
Cu 0.571 0.438 0.481
O 0.811 0.716 0.971
O 0.740 0.510 0.592
O 0.857 0.195 0.779
O 0.898 0.069 0.171
O 0.381 0.816 0.121
O 0.435 0.327 0.684
O 0.901 0.671 0.261
O 0.213 0.988 0.380
O 0.307 0.496 0.196
O 0.522 0.154 0.326
O 0.421 0.200 0.013
O 0.107 0.308 0.501
O 0.793 0.217 0.432
O 0.214 0.119 0.850
O 0.333 0.639 0.479
O 0.021 0.391 0.125
O 0.405 0.838 0.631
O 0.161 0.765 0.968
O 0.781 0.884 0.473
O 0.538 0.612 0.899
O 0.033 0.819 0.670
O 0.648 0.521 0.248
O 0.979 0.477 0.760
O 0.595 0.988 0.782
Li has 4 O at 1.98–2.05 Å; Pa has 6 or 7 O at 2.13–2.51 Å; Cr has 4 O at 1.57–1.71 Å; Cu has 5 O at 1.91–2.10 Å.
By those neighbours, no two Li share an anion; no two Pa share an anion; no two Cr share an anion; no two Cu share an anion. All the bonds between cations and anions together form a three-dimensional network.

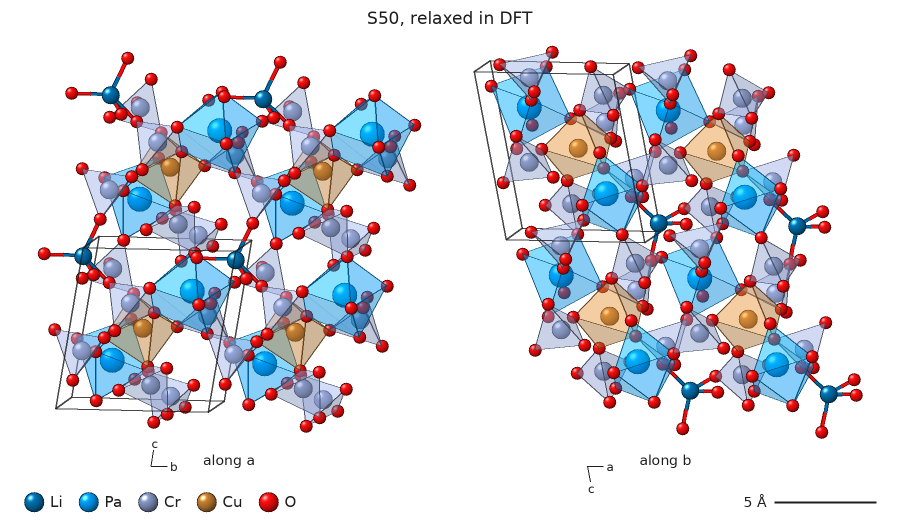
S50, relaxed in DFT, seen along a (left) and along b (right), with its conventional cell outlined. Polyhedra are drawn round Pa, Cr and Cu.

Volume 13.97 Å³/atom. Energy +27.6 meV/atom above DFT's lowest, where the learned potential had +6.4 above its own lowest of these.
On the final k-mesh, 4×3×3, the largest force is 0.033 eV/Å.
The gap is 0.85 eV, and the smallest direct one 0.86 eV.
The valence top lies at k = (0.000, 0.000, 0.333) in the calculated cell's axes, and is 59% Cu d, 18% O p and 18% Cr d. Its inverse masses along x, y and z are 0.04, 0.02 and 0.02 per electron mass.
The conduction bottom lies at k = (0.000, 0.000, 0.000) in the calculated cell's axes, and is 59% Cr d, 18% Pa f and 18% O p. Its inverse masses along x, y and z are 0.00, 0.42 and 0.08 per electron mass.
The relaxation and the bands in r²SCAN+rVV10 took 7200 s on 16 CPU cores (AMD EPYC), not counting earlier runs of it.
In our DFT code, on that code's own k-mesh, r²SCAN without rVV10 gives a gap of 0.83 eV and the hybrid with 16.2% exact exchange 1.75 eV. That share is 1/ε∞, with ε∞ = 6.17 from r²SCAN's linear response for S134, since this one's own ε∞ wasn't calculated. Adding the shift gives 1.76 eV.
The density of states per eV and atom, smeared by 0.1 eV, against the energy in eV from the valence top. An orbital's share counts only what lies in the atoms' spheres. Energies with no states are left out. Columns: total, O p, Cr d, Cu d, Pa d, Pa f.
-7.0: 0.01 0.00 0.00 0.00 0.00 0.00
-6.8: 0.20 0.10 0.04 0.00 0.01 0.00
-6.6: 0.22 0.11 0.05 0.00 0.01 0.00
-6.4: 0.65 0.35 0.15 0.01 0.06 0.00
-6.2: 0.62 0.32 0.15 0.01 0.03 0.00
-6.0: 1.02 0.51 0.26 0.01 0.02 0.01
-5.8: 1.08 0.54 0.27 0.02 0.02 0.01
-5.6: 1.07 0.53 0.26 0.02 0.02 0.01
-5.4: 1.16 0.57 0.28 0.01 0.01 0.02
-5.2: 1.21 0.60 0.30 0.01 0.01 0.02
-5.0: 1.11 0.56 0.27 0.01 0.01 0.02
-4.8: 0.88 0.45 0.20 0.01 0.01 0.01
-4.6: 0.67 0.37 0.11 0.01 0.01 0.01
-4.4: 0.63 0.36 0.07 0.01 0.01 0.01
-4.2: 0.71 0.42 0.06 0.01 0.01 0.02
-4.0: 0.81 0.48 0.05 0.01 0.01 0.02
-3.8: 0.81 0.50 0.04 0.01 0.01 0.02
-3.6: 0.77 0.48 0.04 0.01 0.01 0.02
-3.4: 0.77 0.49 0.03 0.01 0.01 0.02
-3.2: 0.83 0.54 0.03 0.01 0.01 0.02
-3.0: 0.79 0.52 0.02 0.02 0.01 0.02
-2.8: 0.88 0.59 0.02 0.02 0.01 0.02
-2.6: 0.89 0.61 0.02 0.02 0.01 0.02
-2.4: 0.94 0.67 0.02 0.02 0.01 0.02
-2.2: 1.03 0.75 0.02 0.01 0.00 0.02
-2.0: 0.88 0.66 0.01 0.01 0.00 0.01
-1.8: 0.48 0.36 0.01 0.01 0.00 0.01
-1.6: 0.05 0.04 0.00 0.00 0.00 0.00
-1.4: 0.01 0.00 0.00 0.01 0.00 0.00
-1.2: 0.27 0.03 0.01 0.22 0.00 0.00
-1.0: 0.51 0.07 0.02 0.38 0.00 0.00
-0.8: 0.13 0.02 0.01 0.09 0.00 0.00
-0.6: 0.23 0.03 0.01 0.16 0.00 0.00
-0.4: 0.03 0.00 0.00 0.02 0.00 0.00
-0.2: 0.04 0.01 0.01 0.02 0.00 0.00
0.0: 0.23 0.04 0.04 0.13 0.00 0.00
0.2: 0.03 0.00 0.00 0.01 0.00 0.00
0.8: 0.20 0.03 0.11 0.00 0.00 0.03
1.0: 0.68 0.12 0.35 0.01 0.01 0.10
1.2: 0.77 0.15 0.39 0.01 0.01 0.13
1.4: 0.87 0.18 0.43 0.01 0.01 0.14
1.6: 0.88 0.18 0.38 0.01 0.01 0.22
1.8: 0.78 0.09 0.19 0.00 0.00 0.42
2.0: 0.83 0.10 0.20 0.00 0.01 0.46
2.2: 0.90 0.12 0.22 0.00 0.01 0.48
2.4: 0.82 0.12 0.21 0.00 0.01 0.41
2.6: 0.73 0.11 0.19 0.00 0.01 0.34
2.8: 0.49 0.10 0.18 0.00 0.01 0.14
3.0: 0.72 0.16 0.31 0.00 0.02 0.11
3.2: 0.77 0.19 0.35 0.00 0.02 0.09
3.4: 0.79 0.20 0.35 0.00 0.02 0.09
3.6: 0.79 0.20 0.33 0.00 0.01 0.10

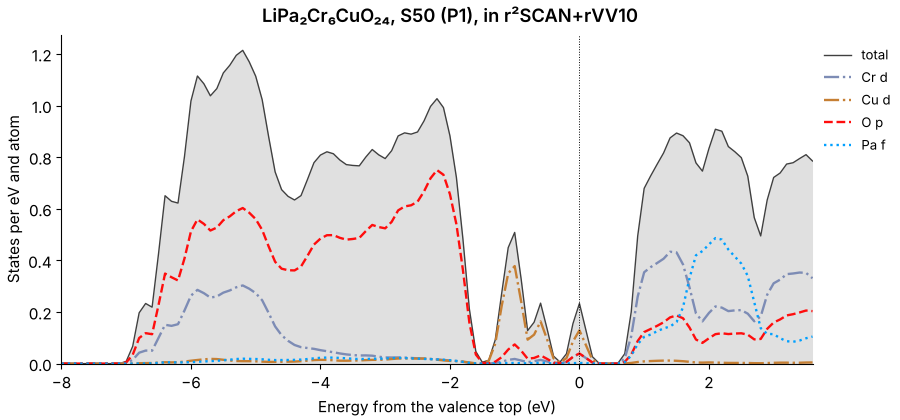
Density of states of S50, smeared by 0.1 eV. The gap on the k-mesh is 0.85 eV. The valence top has most weight on Cu d, and the conduction bottom on Cr d. No bands along a path were calculated for this cell of 34 atoms.

S84, an ordered state of polymorph S92, has 34 atoms in the cell that was calculated.
Relaxed:
P1; a 9.143, b 9.147, c 9.526, α 74.7, β 74.3, γ 78.9
Li 0.183 0.183 0.886
Pa 0.101 0.605 0.242
Pa 0.602 0.104 0.243
Cr 0.239 0.243 0.500
Cr 0.414 0.415 0.962
Cr 0.875 0.388 0.113
Cr 0.745 0.749 0.501
Cr 0.923 0.924 0.961
Cr 0.387 0.877 0.114
Cu 0.667 0.666 0.882
O 0.636 0.641 0.490
O 0.691 0.932 0.412
O 0.422 0.184 0.411
O 0.234 0.244 0.667
O 0.015 0.780 0.075
O 0.271 0.513 0.071
O 0.343 0.341 0.867
O 0.040 0.038 0.859
O 0.945 0.465 0.221
O 0.266 0.754 0.230
O 0.011 0.295 0.015
O 0.295 0.012 0.014
O 0.128 0.134 0.497
O 0.184 0.425 0.407
O 0.929 0.692 0.414
O 0.736 0.742 0.674
O 0.507 0.273 0.076
O 0.777 0.020 0.072
O 0.854 0.853 0.862
O 0.533 0.529 0.854
O 0.463 0.947 0.221
O 0.751 0.269 0.230
O 0.522 0.786 0.007
O 0.786 0.523 0.006
Li has 5 O at 1.96–2.19 Å; Pa has 6 O at 2.13–2.18 Å; Cr has 4 O at 1.57–1.71 Å; Cu has 4 O at 1.89–2.02 Å.
By those neighbours, no two Li share an anion; no two Pa share an anion; no two Cr share an anion; no two Cu share an anion. All the bonds between cations and anions together form a three-dimensional network.
Volume 21.58 Å³/atom. Energy +58.3 meV/atom above DFT's lowest, where the learned potential had +8.1 above its own lowest of these.
On the final k-mesh, 3×3×3, the largest force is 0.036 eV/Å.
The gap is 1.24 eV, and the smallest direct one 1.24 eV.
The valence top lies at k = (-0.333, 0.333, 0.333) in the calculated cell's axes, and is 69% Cu d, 18% O p and 9% Cr d. Its inverse masses along x, y and z are 0.06, 0.06 and 0.02 per electron mass.
The conduction bottom lies at k = (0.333, 0.333, 0.333) in the calculated cell's axes, and is 59% Cr d, 18% Pa f and 17% O p. Its inverse masses along x, y and z are 0.38, 0.53 and 0.02 per electron mass.
The relaxation and the bands in r²SCAN+rVV10 took 14501 s on 16 CPU cores (Intel(R) Xeon(R) Processor @ 2.80GHz).
In our DFT code, on that code's own k-mesh, r²SCAN without rVV10 gives a gap of 1.20 eV and the hybrid with 16.2% exact exchange 2.26 eV. That share is 1/ε∞, with ε∞ = 6.17 from r²SCAN's linear response for S134, since this one's own ε∞ wasn't calculated. Adding the shift gives 2.29 eV.
